# The electronic structure of LiGaPdI4, state by state

The nominal charges in LiGaPdI4 are Li +1, Ga +1, Pd +2 and I -1. A search with a learned interatomic potential found its low states, of which a few were chosen to stand for the rest. The states were relaxed in DFT (VASP 6.6.1, r²SCAN+rVV10, PAW, a cutoff of 600 eV, no spin-orbit coupling and no U), keeping their symmetry. They were picked by the potential's energies, as the lowest states of the close polymorphs and of some unlike ones, with samples of the orderings, so some low states are left out. The relaxations used a coarser k-mesh than the final energies and bands. Spins started parallel, so other magnetic orders weren't tried here. A structure is given by its space group, its conventional cell in Å and degrees, and one atom of each site, with its Wyckoff position and fractional coordinates. Wave vectors and meshes refer to the primitive cell that was calculated, which isn't always the one printed. An atom's neighbours are those within 1.2 times the distance of its nearest, with each distance scaled by the two atoms' covalent radii, and any within the sum of those radii.

F1-SQS, a special quasirandom structure of polymorph S1, has 56 atoms in the cell that was calculated.
Relaxed:
P1; a 8.620, b 14.613, c 14.783, α 109.8, β 90.1, γ 91.8
Li 0.244 0.453 0.580
Li 0.009 0.940 0.815
Li 0.988 0.923 0.311
Li 0.546 0.905 0.286
Li 0.784 0.917 0.546
Li 0.016 0.452 0.810
Li 0.762 0.721 0.323
Li 0.218 0.679 0.792
Ga 0.725 0.195 0.828
Ga 0.213 0.184 0.319
Ga 0.446 0.953 0.800
Ga 0.317 0.869 0.066
Ga 0.990 0.422 0.306
Ga 0.484 0.415 0.808
Ga 0.774 0.445 0.068
Ga 0.496 0.469 0.329
Pd 0.700 0.021 0.769
Pd 0.438 0.293 0.285
Pd 0.474 0.010 0.464
Pd 0.465 0.132 0.348
Pd 0.556 0.394 0.152
Pd 0.482 0.784 0.763
Pd 0.533 0.467 0.989
Pd 0.495 0.586 0.869
I 0.025 0.310 0.438
I 0.012 0.811 0.434
I 0.776 0.043 0.951
I 0.262 0.806 0.205
I 0.023 0.066 0.194
I 0.774 0.806 0.182
I 0.262 0.054 0.929
I 0.971 0.080 0.692
I 0.486 0.032 0.159
I 0.744 0.069 0.419
I 0.222 0.810 0.678
I 0.456 0.057 0.672
I 0.513 0.820 0.440
I 0.765 0.820 0.689
I 0.193 0.072 0.452
I 0.525 0.319 0.463
I 0.069 0.819 0.959
I 0.951 0.304 0.947
I 0.740 0.559 0.429
I 0.252 0.317 0.703
I 0.994 0.553 0.685
I 0.721 0.308 0.711
I 0.260 0.560 0.429
I 0.981 0.552 0.188
I 0.505 0.574 0.683
I 0.789 0.568 0.951
I 0.224 0.308 0.165
I 0.474 0.577 0.195
I 0.470 0.278 0.934
I 0.751 0.278 0.191
I 0.235 0.553 0.959
I 0.543 0.790 0.946
Li has 4 to 6 I at 2.65–3.27 Å (uncounted ones from 3.33); Ga has 2 to 6 I at 2.56–3.16 Å (uncounted ones from 3.17); Pd has 3 or 4 I at 2.62–3.13 Å (uncounted ones from 3.16); Ga–Pd contacts of 2.35–2.47 Å.
By those neighbours, the Li polyhedra share corners and edges with one another and form chains; the Ga polyhedra share corners with one another and form isolated groups and chains; the Pd polyhedra share corners and edges with one another and form chains. All the bonds between cations and anions together form a three-dimensional network.
Volume 31.27 Å³/atom. Energy +72.5 meV/atom above DFT's lowest, where the learned potential had +76.4 above its own lowest of these.
On the final k-mesh, 4×3×3, the largest force is 0.033 eV/Å.
It is a metal, with 0.134 states per eV and atom at the Fermi level (0.057 up and 0.076 down), whose weight in the atoms' spheres is 43% I p, 37% Pd d and 17% Ga s.
The net moment's size is 0.20 μB for the 56 atoms, with Ga -0.17 to 0.00, Pd -0.03 to 0.45 and I -0.06 to 0.10 in the atoms' spheres.
The relaxation and the bands in r²SCAN+rVV10 took 20381 s on 60 CPU cores (AMD EPYC), not counting earlier runs of it.

F2-1, an ordered state, has 56 atoms in the cell that was calculated.
Its relaxation, from the learned potential's structure, with the volume in Å³/atom, the pressure in GPa, the largest force in eV/Å and the energy in meV/atom above the last step's:
29.757 +1.08 0.151 +3.05
30.357 +0.74 0.151 +1.23
30.990 -0.05 0.043 +0.14
30.784 +0.01 0.034 0.00
Relaxed:
P1; a 8.445, b 8.445, c 24.172, α 90.0, β 89.8, γ 90.0
Li 0.504 0.221 0.752
Li 0.773 0.493 0.627
Li 0.236 0.502 0.874
Li 0.006 0.279 0.001
Li 0.507 0.222 0.252
Li 0.776 0.503 0.129
Li 0.235 0.494 0.377
Li 0.505 0.765 0.503
Ga 0.272 0.989 0.875
Ga 0.735 0.993 0.626
Ga 0.005 0.733 0.002
Ga 0.006 0.261 0.747
Ga 0.273 0.993 0.378
Ga 0.738 0.990 0.128
Ga 0.004 0.725 0.502
Ga 0.004 0.260 0.256
Pd 0.970 0.959 0.564
Pd 0.969 0.024 0.687
Pd 0.038 0.963 0.937
Pd 0.036 0.032 0.813
Pd 0.973 0.963 0.066
Pd 0.974 0.032 0.190
Pd 0.039 0.959 0.440
Pd 0.040 0.024 0.316
I 0.244 0.460 0.751
I 0.765 0.527 0.503
I 0.468 0.754 0.875
I 0.537 0.233 0.627
I 0.271 0.957 0.744
I 0.043 0.264 0.619
I 0.741 0.041 0.996
I 0.962 0.728 0.869
I 0.537 0.754 0.626
I 0.467 0.233 0.875
I 0.765 0.459 0.750
I 0.243 0.533 0.999
I 0.733 0.956 0.758
I 0.962 0.273 0.881
I 0.042 0.722 0.633
I 0.274 0.033 0.509
I 0.244 0.459 0.254
I 0.768 0.533 0.004
I 0.472 0.754 0.378
I 0.544 0.234 0.129
I 0.277 0.956 0.246
I 0.049 0.272 0.123
I 0.733 0.033 0.495
I 0.966 0.722 0.371
I 0.542 0.755 0.128
I 0.471 0.233 0.377
I 0.765 0.460 0.253
I 0.245 0.527 0.501
I 0.739 0.957 0.260
I 0.966 0.264 0.385
I 0.048 0.728 0.135
I 0.269 0.041 0.008
Li has 6 I at 2.90–3.03 Å; Ga has 2 or 3 I at 2.59–3.12 Å (uncounted ones from 3.18); Pd has 4 I at 2.66–3.02 Å.
By those neighbours, the Li polyhedra share edges with one another and form chains; no two Ga share an anion; the Pd polyhedra share edges with one another and form chains. All the bonds between cations and anions together form a three-dimensional network.

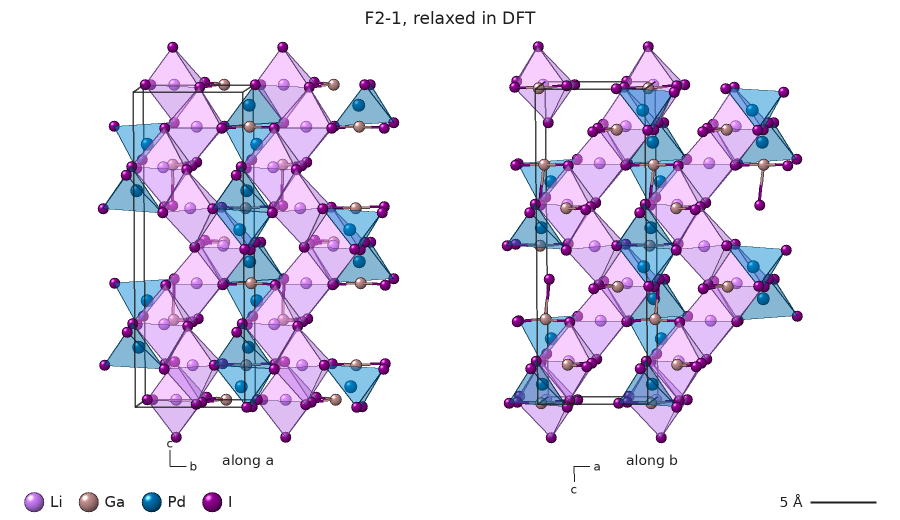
F2-1, relaxed in DFT, seen along a (left) and along b (right), with its conventional cell outlined. Polyhedra are drawn round Li and Pd.

Volume 30.78 Å³/atom. Energy +4.0 meV/atom above DFT's lowest, where the learned potential had +4.3 above its own lowest of these.
On the final k-mesh, 3×3×1, the largest force is 0.028 eV/Å.
The gap is 0.78 eV, and direct.
The valence top lies at k = (0.000, 0.000, 0.000) in the calculated cell's axes, and is, by the weights at the k-mesh's own edge, 68% I p and 31% Pd d. Its inverse masses along x, y and z are 0.78, 0.69 and 1.85 per electron mass.
The conduction bottom lies at k = (0.000, 0.000, 0.000) in the calculated cell's axes, and is, by the weights at the k-mesh's own edge, 35% Pd d, 31% Ga s and 28% I p. Its inverse masses along x, y and z are 1.11, 1.23 and 1.91 per electron mass.
The relaxation and the bands in r²SCAN+rVV10 took 11067 s on 60 CPU cores (Intel(R) Xeon(R) Processor).
In our DFT code, on that code's own k-mesh, r²SCAN without rVV10 gives a gap of 0.80 eV and the hybrid with 16.3% exact exchange 1.58 eV. That share is 1/ε∞, with ε∞ = 6.15 from r²SCAN's linear response for S1, since this one's own ε∞ wasn't calculated. Adding the shift gives 1.57 eV.
The density of states per eV and atom, smeared by 0.1 eV, against the energy in eV from the valence top. An orbital's share counts only what lies in the atoms' spheres. Energies with no states are left out. Columns: total, Ga s, Ga p, Pd d, I p, I d.
-7.0: 0.02 0.01 0.00 0.00 0.00 0.00
-6.8: 0.30 0.10 0.00 0.02 0.04 0.00
-6.6: 0.63 0.22 0.00 0.04 0.08 0.00
-6.4: 0.39 0.14 0.00 0.02 0.05 0.00
-6.2: 0.09 0.03 0.00 0.00 0.01 0.00
-5.0: 0.05 0.00 0.00 0.01 0.01 0.00
-4.8: 0.25 0.00 0.00 0.03 0.07 0.00
-4.6: 0.46 0.00 0.01 0.07 0.13 0.00
-4.4: 0.64 0.00 0.01 0.13 0.19 0.00
-4.2: 0.92 0.00 0.02 0.19 0.26 0.00
-4.0: 0.98 0.00 0.02 0.22 0.28 0.00
-3.8: 1.08 0.00 0.02 0.29 0.29 0.00
-3.6: 1.12 0.00 0.02 0.26 0.33 0.00
-3.4: 0.87 0.00 0.01 0.17 0.27 0.00
-3.2: 0.79 0.00 0.01 0.16 0.25 0.00
-3.0: 1.06 0.01 0.01 0.26 0.33 0.00
-2.8: 1.19 0.01 0.01 0.31 0.36 0.00
-2.6: 1.17 0.00 0.01 0.31 0.36 0.00
-2.4: 1.47 0.00 0.01 0.49 0.41 0.00
-2.2: 1.20 0.00 0.01 0.37 0.36 0.00
-2.0: 1.06 0.00 0.01 0.18 0.42 0.00
-1.8: 1.30 0.00 0.01 0.18 0.55 0.00
-1.6: 1.14 0.00 0.01 0.14 0.51 0.00
-1.4: 1.03 0.00 0.00 0.13 0.47 0.00
-1.2: 0.66 0.00 0.00 0.10 0.29 0.00
-1.0: 1.07 0.00 0.00 0.25 0.43 0.00
-0.8: 0.97 0.01 0.00 0.27 0.36 0.00
-0.6: 1.05 0.01 0.00 0.34 0.36 0.00
-0.4: 0.78 0.01 0.00 0.25 0.28 0.00
-0.2: 0.48 0.00 0.00 0.14 0.19 0.00
0.0: 0.07 0.00 0.00 0.02 0.03 0.00
0.8: 0.04 0.01 0.00 0.01 0.01 0.00
1.0: 0.11 0.03 0.00 0.03 0.03 0.00
1.2: 0.30 0.08 0.00 0.08 0.08 0.00
1.4: 0.48 0.14 0.00 0.12 0.13 0.01
1.6: 0.46 0.14 0.00 0.11 0.13 0.01
1.8: 0.05 0.01 0.00 0.01 0.01 0.00
3.0: 0.01 0.00 0.00 0.00 0.00 0.00
3.2: 0.11 0.00 0.01 0.00 0.01 0.00
3.4: 0.48 0.01 0.04 0.03 0.06 0.02
3.6: 0.64 0.02 0.06 0.04 0.09 0.03
3.8: 0.34 0.01 0.04 0.01 0.04 0.01
4.0: 0.18 0.01 0.02 0.01 0.02 0.01
4.2: 0.28 0.02 0.03 0.01 0.03 0.02
4.4: 0.61 0.05 0.06 0.02 0.06 0.04
4.6: 0.49 0.04 0.05 0.02 0.05 0.03
4.8: 0.41 0.01 0.03 0.01 0.03 0.03
5.0: 0.58 0.01 0.04 0.02 0.04 0.04
5.2: 0.49 0.01 0.04 0.02 0.04 0.03
5.4: 0.55 0.01 0.03 0.02 0.04 0.04
5.6: 0.62 0.01 0.02 0.01 0.04 0.06
5.8: 0.55 0.01 0.01 0.01 0.03 0.05
6.0: 0.71 0.01 0.01 0.01 0.04 0.07
6.2: 0.95 0.01 0.01 0.01 0.06 0.10

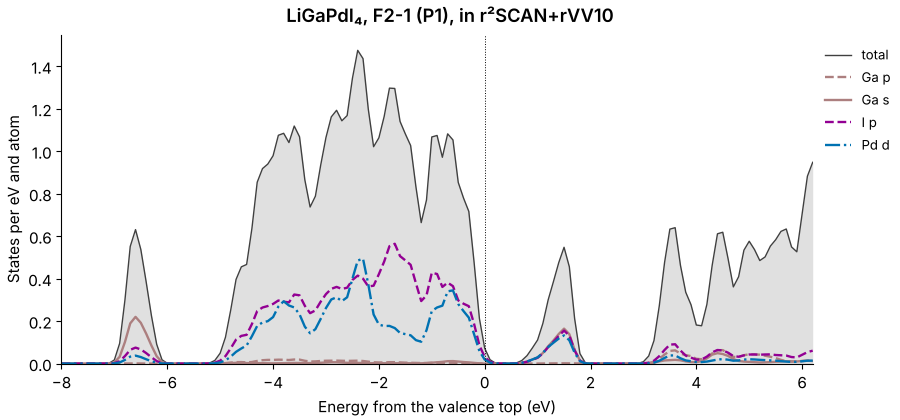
Density of states of F2-1, smeared by 0.1 eV. The gap on the k-mesh is 0.78 eV. The valence top has most weight on I p, and the conduction bottom on Pd d. No bands along a path were calculated for this cell of 56 atoms.

F2-2, an ordering of polymorph F2, has 56 atoms in the cell that was calculated.
Its relaxation, from the learned potential's structure, with the volume in Å³/atom, the pressure in GPa, the largest force in eV/Å and the energy in meV/atom above the last step's:
29.769 +1.04 0.144 +3.00
30.368 +0.69 0.145 +1.16
30.981 -0.10 0.043 +0.15
30.769 0.00 0.028 0.00
Relaxed:
P1; a 8.467, b 8.489, c 23.972, α 90.0, β 90.1, γ 90.1
Li 0.229 0.493 0.249
Li 0.498 0.768 0.375
Li 0.495 0.233 0.122
Li 0.986 0.283 0.878
Li 0.231 0.510 0.747
Li 0.504 0.778 0.880
Li 0.506 0.228 0.625
Li 0.774 0.503 0.500
Ga 0.989 0.270 0.129
Ga 0.001 0.728 0.372
Ga 0.722 0.004 0.007
Ga 0.269 0.996 0.248
Ga 0.006 0.265 0.619
Ga 0.998 0.738 0.885
Ga 0.734 0.996 0.497
Ga 0.266 0.001 0.750
Pd 0.970 0.958 0.436
Pd 0.037 0.964 0.312
Pd 0.967 0.038 0.064
Pd 0.031 0.031 0.188
Pd 0.955 0.981 0.942
Pd 0.037 0.960 0.816
Pd 0.966 0.026 0.561
Pd 0.034 0.038 0.687
I 0.466 0.234 0.249
I 0.535 0.759 0.500
I 0.754 0.463 0.128
I 0.240 0.530 0.374
I 0.962 0.265 0.259
I 0.272 0.033 0.383
I 0.039 0.734 0.005
I 0.728 0.957 0.132
I 0.760 0.532 0.376
I 0.233 0.465 0.127
I 0.465 0.756 0.250
I 0.533 0.242 0.002
I 0.959 0.726 0.244
I 0.268 0.960 0.118
I 0.730 0.035 0.369
I 0.042 0.267 0.493
I 0.463 0.242 0.750
I 0.536 0.762 0.998
I 0.767 0.463 0.624
I 0.238 0.536 0.874
I 0.964 0.278 0.756
I 0.269 0.048 0.884
I 0.040 0.726 0.507
I 0.732 0.965 0.632
I 0.762 0.541 0.874
I 0.245 0.464 0.624
I 0.468 0.765 0.753
I 0.539 0.237 0.500
I 0.967 0.737 0.741
I 0.272 0.963 0.618
I 0.731 0.044 0.867
I 0.037 0.278 0.996
Li has 6 I at 2.86–3.13 Å; Ga has 2 or 3 I at 2.58–3.12 Å (uncounted ones from 3.13); Pd has 4 I at 2.66–3.11 Å.
By those neighbours, the Li polyhedra share corners and edges with one another and form sheets; no two Ga share an anion; the Pd polyhedra share edges with one another and form chains. All the bonds between cations and anions together form a three-dimensional network.

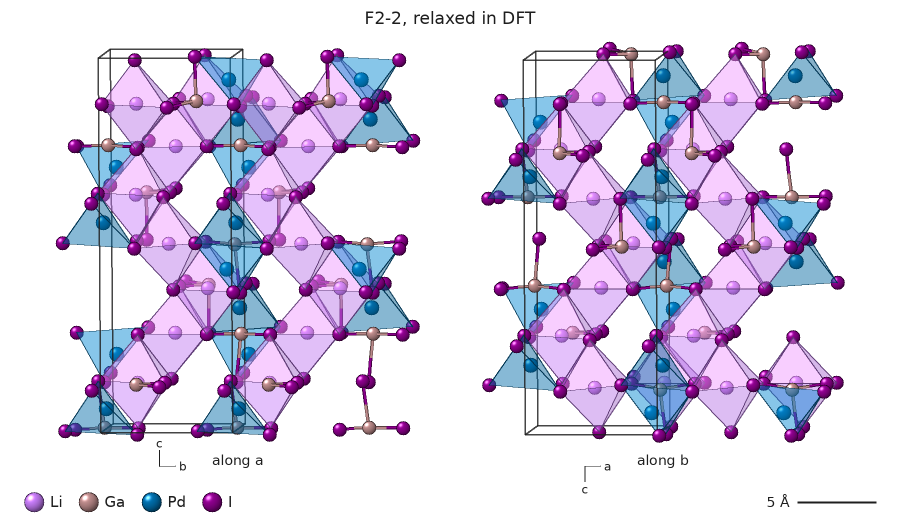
F2-2, relaxed in DFT, seen along a (left) and along b (right), with its conventional cell outlined. Polyhedra are drawn round Li and Pd.

Volume 30.77 Å³/atom. Energy +8.1 meV/atom above DFT's lowest, where the learned potential had +8.7 above its own lowest of these.
On the final k-mesh, 3×3×1, the largest force is 0.029 eV/Å.
The gap is 0.77 eV, and direct.
The valence top lies at k = (0.000, 0.000, 0.000) in the calculated cell's axes, and is, by the weights at the k-mesh's own edge, 67% I p and 32% Pd d. Its inverse masses along x, y and z are 0.66, 0.81 and 1.75 per electron mass.
The conduction bottom lies at k = (0.000, 0.000, 0.000) in the calculated cell's axes, and is, by the weights at the k-mesh's own edge, 35% Pd d, 30% Ga s and 28% I p. Its inverse masses along x, y and z are 1.12, 1.11 and 1.75 per electron mass.
The relaxation and the bands in r²SCAN+rVV10 took 39138 s on 60 CPU cores (AMD EPYC).
In our DFT code, on that code's own k-mesh, r²SCAN without rVV10 gives a gap of 0.79 eV and the hybrid with 16.3% exact exchange 1.57 eV. That share is 1/ε∞, with ε∞ = 6.15 from r²SCAN's linear response for S1, since this one's own ε∞ wasn't calculated. Adding the shift gives 1.55 eV.
The density of states per eV and atom, smeared by 0.1 eV, against the energy in eV from the valence top. An orbital's share counts only what lies in the atoms' spheres. Energies with no states are left out. Columns: total, Ga s, Ga p, Pd d, I p, I d.
-7.0: 0.02 0.01 0.00 0.00 0.00 0.00
-6.8: 0.29 0.10 0.00 0.02 0.03 0.00
-6.6: 0.62 0.22 0.00 0.04 0.08 0.00
-6.4: 0.38 0.14 0.00 0.02 0.05 0.00
-6.2: 0.12 0.04 0.00 0.01 0.02 0.00
-5.0: 0.05 0.00 0.00 0.01 0.01 0.00
-4.8: 0.25 0.00 0.00 0.03 0.07 0.00
-4.6: 0.45 0.00 0.01 0.07 0.13 0.00
-4.4: 0.61 0.00 0.01 0.12 0.18 0.00
-4.2: 0.94 0.00 0.02 0.19 0.27 0.00
-4.0: 0.98 0.00 0.02 0.21 0.28 0.00
-3.8: 1.07 0.00 0.02 0.28 0.29 0.00
-3.6: 1.08 0.00 0.02 0.26 0.31 0.00
-3.4: 0.89 0.00 0.01 0.19 0.28 0.00
-3.2: 0.80 0.00 0.01 0.17 0.26 0.00
-3.0: 1.02 0.00 0.01 0.25 0.31 0.00
-2.8: 1.18 0.01 0.01 0.30 0.36 0.00
-2.6: 1.14 0.00 0.01 0.30 0.35 0.00
-2.4: 1.40 0.00 0.01 0.43 0.41 0.00
-2.2: 1.28 0.00 0.01 0.41 0.38 0.00
-2.0: 1.13 0.00 0.01 0.23 0.43 0.00
-1.8: 1.22 0.00 0.01 0.18 0.51 0.00
-1.6: 1.12 0.00 0.01 0.15 0.49 0.00
-1.4: 0.98 0.00 0.00 0.13 0.44 0.00
-1.2: 0.78 0.00 0.00 0.13 0.34 0.00
-1.0: 1.04 0.00 0.00 0.24 0.42 0.00
-0.8: 0.91 0.01 0.00 0.25 0.34 0.00
-0.6: 1.03 0.01 0.00 0.32 0.37 0.00
-0.4: 0.85 0.01 0.00 0.27 0.31 0.00
-0.2: 0.55 0.00 0.00 0.16 0.21 0.00
0.0: 0.09 0.00 0.00 0.02 0.04 0.00
0.8: 0.04 0.01 0.00 0.01 0.01 0.00
1.0: 0.11 0.03 0.00 0.03 0.03 0.00
1.2: 0.29 0.08 0.00 0.07 0.07 0.00
1.4: 0.45 0.13 0.00 0.11 0.12 0.01
1.6: 0.44 0.13 0.00 0.10 0.13 0.01
1.8: 0.09 0.03 0.00 0.02 0.03 0.00
3.0: 0.01 0.00 0.00 0.00 0.00 0.00
3.2: 0.11 0.01 0.01 0.00 0.01 0.00
3.4: 0.38 0.02 0.03 0.02 0.05 0.02
3.6: 0.61 0.02 0.06 0.03 0.08 0.03
3.8: 0.39 0.01 0.04 0.02 0.05 0.02
4.0: 0.25 0.01 0.03 0.01 0.03 0.01
4.2: 0.36 0.03 0.04 0.01 0.04 0.02
4.4: 0.56 0.04 0.06 0.02 0.06 0.03
4.6: 0.48 0.03 0.05 0.02 0.05 0.03
4.8: 0.46 0.01 0.04 0.02 0.04 0.03
5.0: 0.56 0.01 0.04 0.02 0.04 0.04
5.2: 0.53 0.01 0.04 0.02 0.04 0.04
5.4: 0.52 0.01 0.03 0.01 0.04 0.04
5.6: 0.60 0.01 0.02 0.01 0.04 0.05
5.8: 0.59 0.01 0.01 0.01 0.03 0.06
6.0: 0.68 0.01 0.01 0.01 0.04 0.07
6.2: 0.92 0.01 0.01 0.01 0.06 0.10

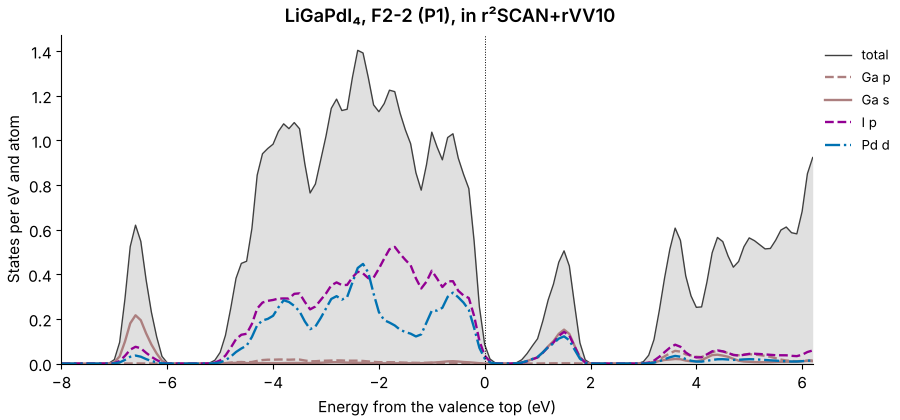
Density of states of F2-2, smeared by 0.1 eV. The gap on the k-mesh is 0.77 eV. The valence top has most weight on I p, and the conduction bottom on Pd d. No bands along a path were calculated for this cell of 56 atoms.

F3-1, one ordering of polymorph F3, has 28 atoms in the cell that was calculated.
Its relaxation, from the learned potential's structure, with the volume in Å³/atom, the pressure in GPa, the largest force in eV/Å and the energy in meV/atom above the last step's:
30.108 +1.03 0.182 +3.02
30.713 +0.65 0.182 +1.54
31.042 +0.01 0.021 0.00
Relaxed:
P1; a 7.464, b 8.142, c 14.840, α 74.5, β 89.9, γ 90.0
Li 0.674 0.476 0.567
Li 0.337 0.722 0.067
Li 0.673 0.965 0.567
Li 0.336 0.212 0.067
Ga 0.089 0.212 0.584
Ga 0.921 0.462 0.083
Ga 0.171 0.743 0.520
Ga 0.838 0.993 0.020
Pd 0.269 0.454 0.605
Pd 0.741 0.703 0.105
Pd 0.269 0.951 0.605
Pd 0.741 0.201 0.105
I 0.527 0.410 0.192
I 0.482 0.161 0.690
I 0.848 0.276 0.453
I 0.155 0.028 0.947
I 0.639 0.286 0.926
I 0.371 0.543 0.426
I 0.968 0.401 0.706
I 0.042 0.650 0.206
I 0.522 0.911 0.188
I 0.488 0.661 0.690
I 0.856 0.780 0.445
I 0.162 0.525 0.953
I 0.639 0.792 0.926
I 0.371 0.036 0.426
I 0.967 0.903 0.705
I 0.042 0.155 0.206
Li has 6 I at 2.94–3.11 Å; Ga has 3 I at 2.59–2.84 Å; Pd has 4 I at 2.67–2.87 Å; Ga–Pd contacts of 2.46–2.47 Å.
By those neighbours, the Li polyhedra share edges with one another and form chains; no two Ga share an anion; the Pd polyhedra share corners with one another and form chains. All the bonds between cations and anions together form sheets.

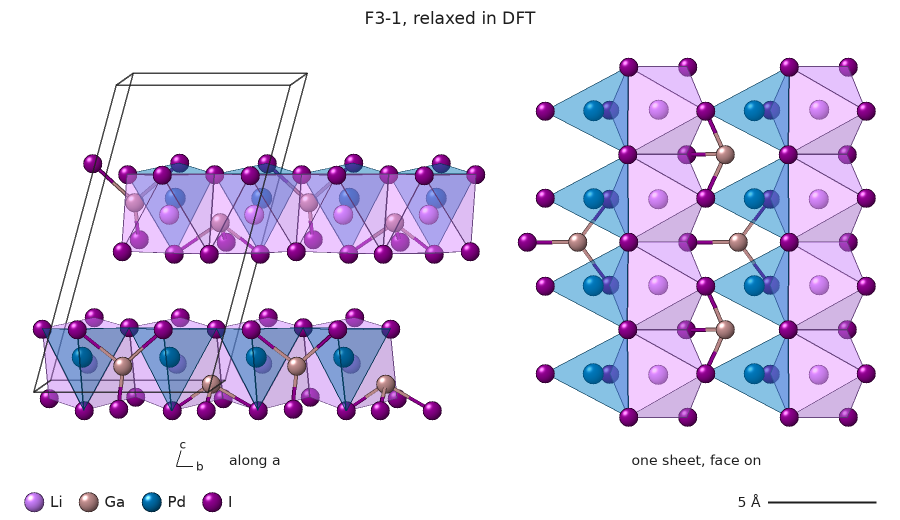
F3-1, relaxed in DFT, seen along a (left) and as one sheet, face on (right), with its conventional cell outlined. Polyhedra are drawn round Li and Pd.

Volume 31.04 Å³/atom. Energy +5.2 meV/atom above DFT's lowest, where the learned potential had +10.0 above its own lowest of these.
On the final k-mesh, 3×3×2, the largest force is 0.027 eV/Å.
The gap is 1.07 eV, and the smallest direct one 1.26 eV.
The valence top lies at Γ, and is, by the weights at the k-mesh's own edge, 74% I p and 25% Pd d. Its inverse masses along x, y and z are 0.40, 3.48 and 0.33 per electron mass.
The conduction bottom lies at T, and is, by the weights at the k-mesh's own edge, 35% Pd d, 32% Ga s and 28% I p. Its inverse masses along x, y and z are 1.23, 1.14 and 0.73 per electron mass.
The relaxation and the bands in r²SCAN+rVV10 took 2707 s on 60 CPU cores (AMD EPYC).
In our DFT code, on that code's own k-mesh, r²SCAN without rVV10 gives a gap of 1.18 eV and the hybrid with 16.3% exact exchange 2.01 eV. That share is 1/ε∞, with ε∞ = 6.15 from r²SCAN's linear response for S1, since this one's own ε∞ wasn't calculated. Adding the shift gives 1.89 eV.
The bands nearest the valence top, in eV from it:
Γ: -0.63 -0.61 -0.56 -0.54 -0.47 -0.28 -0.09 0.00 1.40 1.58 1.60 1.68 3.40 3.49 3.49 3.54
X: -0.79 -0.70 -0.53 -0.52 -0.46 -0.43 -0.40 -0.39 1.22 1.25 1.47 1.52 3.56 3.59 3.67 3.67
Y: -0.64 -0.63 -0.55 -0.53 -0.50 -0.41 -0.36 -0.10 1.16 1.19 1.71 1.79 3.26 3.27 3.39 3.40
Z: -0.81 -0.62 -0.52 -0.51 -0.44 -0.44 -0.05 -0.04 1.46 1.60 1.61 1.73 3.39 3.50 3.56 3.59
R: -0.80 -0.77 -0.71 -0.65 -0.54 -0.49 -0.47 -0.43 1.44 1.49 1.59 1.63 3.34 3.39 3.56 3.64
T: -0.58 -0.57 -0.57 -0.56 -0.49 -0.45 -0.20 -0.19 1.07 1.26 1.69 1.69 2.92 3.40 3.45 3.46
U: -0.77 -0.69 -0.54 -0.53 -0.46 -0.42 -0.41 -0.39 1.23 1.25 1.47 1.52 3.56 3.60 3.66 3.68
V: -0.80 -0.78 -0.70 -0.64 -0.54 -0.49 -0.47 -0.42 1.44 1.49 1.60 1.63 3.34 3.39 3.56 3.64
0.5 of the way from Γ to X: -0.80 -0.61 -0.59 -0.54 -0.53 -0.43 -0.33 -0.26 1.32 1.47 1.48 1.65 3.47 3.47 3.61 3.78
0.5 of the way from Y to Γ: -0.68 -0.63 -0.59 -0.58 -0.43 -0.34 -0.21 -0.05 1.37 1.37 1.54 1.74 3.38 3.39 3.45 3.57
0.5 of the way from Γ to Z: -0.72 -0.60 -0.54 -0.51 -0.48 -0.34 -0.08 -0.01 1.47 1.52 1.65 1.70 3.40 3.52 3.53 3.53
0.5 of the way from R to Γ: -0.75 -0.70 -0.65 -0.59 -0.55 -0.45 -0.39 -0.29 1.34 1.37 1.56 1.69 3.30 3.41 3.62 3.76
0.5 of the way from Γ to T: -0.67 -0.64 -0.61 -0.54 -0.46 -0.41 -0.18 -0.07 1.30 1.45 1.56 1.72 3.25 3.44 3.50 3.62
0.5 of the way from U to Γ: -0.79 -0.62 -0.60 -0.55 -0.52 -0.42 -0.33 -0.27 1.32 1.47 1.48 1.65 3.47 3.47 3.61 3.78
0.5 of the way from Γ to V: -0.75 -0.70 -0.65 -0.59 -0.55 -0.45 -0.39 -0.29 1.34 1.36 1.56 1.68 3.30 3.42 3.64 3.73
The density of states per eV and atom, smeared by 0.1 eV, against the energy in eV from the valence top. An orbital's share counts only what lies in the atoms' spheres. Energies with no states are left out. Columns: total, Ga s, Ga p, Pd d, I p, I d.
-7.0: 0.01 0.00 0.00 0.00 0.00 0.00
-6.8: 0.15 0.05 0.00 0.01 0.02 0.00
-6.6: 0.58 0.20 0.00 0.03 0.07 0.00
-6.4: 0.65 0.24 0.00 0.04 0.08 0.00
-6.2: 0.06 0.02 0.00 0.00 0.01 0.00
-4.8: 0.02 0.00 0.00 0.00 0.01 0.00
-4.6: 0.20 0.00 0.00 0.02 0.06 0.00
-4.4: 0.72 0.00 0.01 0.10 0.22 0.00
-4.2: 0.81 0.00 0.02 0.15 0.24 0.00
-4.0: 1.17 0.00 0.02 0.29 0.32 0.00
-3.8: 1.42 0.00 0.02 0.40 0.37 0.00
-3.6: 1.32 0.00 0.02 0.37 0.36 0.00
-3.4: 1.12 0.00 0.01 0.29 0.32 0.00
-3.2: 1.01 0.00 0.01 0.31 0.27 0.00
-3.0: 0.82 0.00 0.01 0.22 0.24 0.00
-2.8: 0.97 0.00 0.01 0.23 0.31 0.00
-2.6: 1.03 0.00 0.01 0.21 0.35 0.00
-2.4: 1.03 0.00 0.01 0.24 0.34 0.00
-2.2: 1.13 0.00 0.01 0.32 0.35 0.00
-2.0: 1.44 0.00 0.01 0.34 0.51 0.00
-1.8: 1.28 0.01 0.01 0.19 0.53 0.00
-1.6: 0.86 0.00 0.01 0.10 0.39 0.00
-1.4: 1.06 0.01 0.01 0.18 0.45 0.00
-1.2: 0.86 0.00 0.00 0.20 0.34 0.00
-1.0: 1.06 0.01 0.00 0.25 0.42 0.00
-0.8: 1.12 0.01 0.01 0.29 0.41 0.00
-0.6: 1.28 0.01 0.01 0.33 0.49 0.00
-0.4: 0.80 0.01 0.00 0.19 0.33 0.00
-0.2: 0.23 0.00 0.00 0.05 0.10 0.00
0.0: 0.10 0.00 0.00 0.02 0.05 0.00
1.0: 0.01 0.00 0.00 0.00 0.00 0.00
1.2: 0.23 0.06 0.00 0.06 0.06 0.00
1.4: 0.51 0.15 0.00 0.13 0.13 0.01
1.6: 0.49 0.14 0.00 0.12 0.14 0.01
1.8: 0.19 0.05 0.00 0.05 0.05 0.00
3.0: 0.05 0.00 0.00 0.00 0.01 0.00
3.2: 0.17 0.00 0.01 0.01 0.03 0.01
3.4: 0.45 0.02 0.04 0.03 0.07 0.02
3.6: 0.54 0.04 0.05 0.02 0.08 0.03
3.8: 0.36 0.03 0.04 0.01 0.04 0.02
4.0: 0.18 0.01 0.02 0.01 0.02 0.01
4.2: 0.44 0.02 0.05 0.02 0.05 0.02
4.4: 0.46 0.02 0.05 0.02 0.05 0.02
4.6: 0.21 0.00 0.02 0.01 0.02 0.01
4.8: 0.46 0.01 0.04 0.01 0.04 0.03
5.0: 0.74 0.01 0.07 0.02 0.07 0.05
5.2: 0.51 0.00 0.04 0.01 0.05 0.03
5.4: 0.52 0.00 0.02 0.01 0.04 0.04
5.6: 0.55 0.01 0.01 0.01 0.03 0.05
5.8: 0.76 0.01 0.02 0.01 0.05 0.07
6.0: 0.75 0.01 0.01 0.01 0.05 0.07
6.2: 0.78 0.01 0.01 0.01 0.05 0.08
6.4: 0.83 0.02 0.01 0.02 0.05 0.09
6.6: 0.84 0.02 0.01 0.01 0.05 0.09
6.8: 0.92 0.03 0.01 0.01 0.06 0.11
7.0: 0.70 0.03 0.01 0.01 0.05 0.08
7.2: 0.80 0.05 0.01 0.01 0.05 0.10

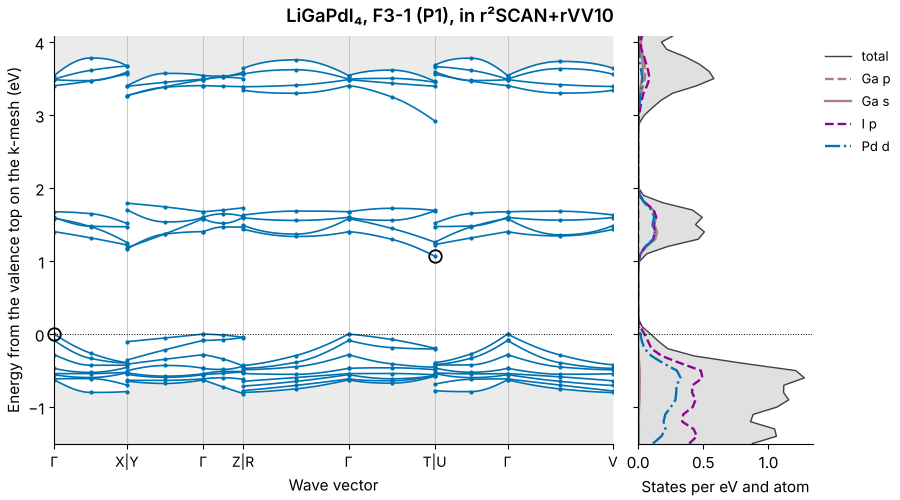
Bands and density of states of F3-1, in its cell of 28 atoms. The gap is 1.07 eV and indirect. The valence top lies at Γ with most weight on I p, and the conduction bottom at T with most on Pd d. Dots are calculated levels and lines join them in order of energy; only 16 bands round the valence top were kept, and any others lie in the grey areas. Rings mark the band edges.

S1, an ordered state, has 28 atoms in the cell that was calculated.
Its relaxation, from the learned potential's structure, with the volume in Å³/atom, the pressure in GPa, the largest force in eV/Å and the energy in meV/atom above the last step's:
29.627 +1.13 0.137 +3.13
30.223 +0.68 0.141 +1.18
30.634 +0.08 0.026 -0.05
30.765 -0.06 0.036 0.00
Relaxed:
P4322; a 8.467, b 8.467, c 12.017, α 90.0, β 90.0, γ 90.0
Li 4b 0.500 0.769 0.500
Ga 4a 0.266 0.000 0.250
Pd 4c 0.968 0.032 0.875
I 8d 0.239 0.535 0.499
I 8d 0.270 0.036 0.515
Li has 6 I at 2.97–3.01 Å; Ga has 2 I at 2.63 Å; Pd has 4 I at 2.69–2.94 Å.
By those neighbours, the Li polyhedra share edges with one another and form chains; no two Ga share an anion; the Pd polyhedra share edges with one another and form chains. All the bonds between cations and anions together form a three-dimensional network.

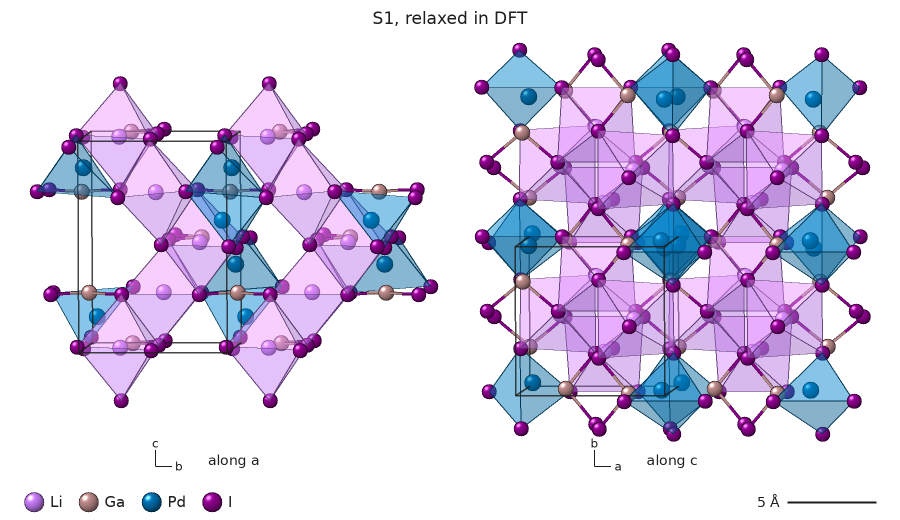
S1, relaxed in DFT, seen along a (left) and along c (right), with its conventional cell outlined. Polyhedra are drawn round Li and Pd.

Volume 30.77 Å³/atom. Energy 0.0 meV/atom above DFT's lowest, where the learned potential had 0.0 above its own lowest of these.
On the final k-mesh, 3×3×2, the largest force is 0.050 eV/Å.
The gap is 0.79 eV, and direct to within 0.005 eV.
The valence top lies at Γ, and is, by the weights at the k-mesh's own edge, 66% I p and 33% Pd d. Its inverse masses along x, y and z are 0.74, 0.74 and 1.84 per electron mass.
The conduction bottom lies at Γ, and is, by the weights at the k-mesh's own edge, 35% Pd d, 32% Ga s and 28% I p. Its inverse masses along x, y and z are 1.12, 1.12 and 1.71 per electron mass.
The relaxation and the bands in r²SCAN+rVV10 took 5639 s on 60 CPU cores (AMD EPYC).
In our DFT code, on that code's own k-mesh, r²SCAN without rVV10 gives a gap of 0.81 eV and the hybrid with 16.3% exact exchange 1.60 eV. That share is 1/ε∞, with ε∞ = 6.15 from r²SCAN's linear response for this state. Adding the shift gives 1.58 eV.
The bands nearest the valence top, in eV from it:
Γ: -0.65 -0.65 -0.63 -0.40 -0.33 -0.33 -0.16 0.00 0.79 1.20 1.28 1.28 3.15 3.15 3.39 3.61
X: -0.77 -0.73 -0.68 -0.47 -0.46 -0.36 -0.34 -0.15 1.00 1.33 1.51 1.60 3.37 3.56 3.62 3.63
M: -0.81 -0.81 -0.77 -0.71 -0.67 -0.36 -0.36 -0.35 1.39 1.45 1.62 1.62 3.49 3.49 3.65 3.87
Z: -0.66 -0.66 -0.51 -0.51 -0.34 -0.34 -0.31 -0.31 1.08 1.08 1.33 1.33 3.31 3.31 3.45 3.45
R: -0.68 -0.68 -0.60 -0.60 -0.39 -0.39 -0.21 -0.21 1.19 1.19 1.55 1.55 3.35 3.35 3.53 3.53
A: -0.80 -0.80 -0.72 -0.72 -0.59 -0.59 -0.28 -0.28 1.54 1.54 1.58 1.58 3.63 3.63 3.67 3.67
0.2 of the way from Γ to X: -0.66 -0.66 -0.60 -0.44 -0.34 -0.33 -0.19 -0.01 0.82 1.21 1.31 1.32 3.17 3.20 3.41 3.64
0.4 of the way from Γ to X: -0.68 -0.67 -0.56 -0.54 -0.38 -0.34 -0.23 -0.05 0.87 1.23 1.38 1.40 3.22 3.32 3.47 3.67
0.6 of the way from Γ to X: -0.70 -0.68 -0.66 -0.52 -0.41 -0.36 -0.27 -0.10 0.93 1.27 1.45 1.50 3.30 3.44 3.56 3.66
0.8 of the way from Γ to X: -0.74 -0.72 -0.67 -0.48 -0.44 -0.36 -0.32 -0.14 0.98 1.31 1.50 1.57 3.35 3.52 3.62 3.63
0.2 of the way from X to M: -0.77 -0.73 -0.68 -0.50 -0.48 -0.36 -0.35 -0.17 1.05 1.36 1.50 1.61 3.41 3.55 3.63 3.70
0.4 of the way from X to M: -0.78 -0.72 -0.69 -0.58 -0.56 -0.36 -0.36 -0.22 1.17 1.44 1.46 1.62 3.47 3.54 3.66 3.87
0.6 of the way from X to M: -0.78 -0.73 -0.71 -0.66 -0.66 -0.36 -0.35 -0.28 1.30 1.42 1.53 1.62 3.49 3.52 3.67 3.87
0.8 of the way from X to M: -0.79 -0.79 -0.75 -0.70 -0.67 -0.36 -0.36 -0.32 1.39 1.41 1.60 1.63 3.49 3.50 3.66 3.87
0.2 of the way from M to Γ: -0.80 -0.75 -0.74 -0.70 -0.67 -0.36 -0.36 -0.30 1.37 1.40 1.57 1.62 3.48 3.52 3.66 3.87
0.4 of the way from M to Γ: -0.78 -0.69 -0.68 -0.65 -0.61 -0.35 -0.35 -0.21 1.19 1.40 1.47 1.58 3.45 3.53 3.63 3.86
0.6 of the way from M to Γ: -0.72 -0.66 -0.63 -0.57 -0.48 -0.34 -0.30 -0.11 0.98 1.30 1.41 1.48 3.36 3.41 3.52 3.83
0.8 of the way from M to Γ: -0.68 -0.64 -0.61 -0.46 -0.37 -0.33 -0.21 -0.03 0.84 1.22 1.34 1.35 3.21 3.23 3.43 3.68
0.2 of the way from Γ to Z: -0.68 -0.62 -0.61 -0.42 -0.35 -0.33 -0.17 -0.02 0.81 1.22 1.26 1.30 3.14 3.18 3.40 3.58
0.4 of the way from Γ to Z: -0.69 -0.60 -0.55 -0.47 -0.39 -0.35 -0.19 -0.07 0.86 1.23 1.25 1.32 3.16 3.25 3.42 3.51
0.6 of the way from Γ to Z: -0.70 -0.59 -0.53 -0.49 -0.40 -0.39 -0.23 -0.15 0.93 1.20 1.29 1.33 3.20 3.33 3.44 3.45
0.8 of the way from Γ to Z: -0.69 -0.60 -0.56 -0.47 -0.41 -0.38 -0.28 -0.23 1.01 1.14 1.32 1.33 3.25 3.37 3.40 3.46
0.2 of the way from Z to R: -0.66 -0.66 -0.51 -0.51 -0.37 -0.37 -0.30 -0.30 1.09 1.09 1.35 1.35 3.32 3.32 3.46 3.46
0.4 of the way from Z to R: -0.67 -0.67 -0.53 -0.53 -0.40 -0.40 -0.27 -0.27 1.12 1.12 1.41 1.41 3.34 3.34 3.49 3.49
0.6 of the way from Z to R: -0.69 -0.69 -0.56 -0.56 -0.40 -0.40 -0.24 -0.24 1.15 1.15 1.47 1.47 3.34 3.34 3.52 3.52
0.8 of the way from Z to R: -0.69 -0.69 -0.58 -0.58 -0.39 -0.39 -0.22 -0.22 1.18 1.18 1.53 1.53 3.34 3.34 3.53 3.53
0.2 of the way from R to A: -0.70 -0.70 -0.60 -0.60 -0.41 -0.41 -0.22 -0.22 1.22 1.22 1.55 1.55 3.40 3.40 3.54 3.54
0.4 of the way from R to A: -0.73 -0.73 -0.61 -0.61 -0.47 -0.47 -0.23 -0.23 1.30 1.30 1.56 1.56 3.51 3.51 3.57 3.57
0.6 of the way from R to A: -0.78 -0.78 -0.65 -0.65 -0.54 -0.54 -0.25 -0.25 1.41 1.41 1.57 1.57 3.59 3.59 3.61 3.61
0.8 of the way from R to A: -0.80 -0.80 -0.69 -0.69 -0.58 -0.58 -0.27 -0.27 1.50 1.50 1.57 1.57 3.62 3.62 3.65 3.65
0.2 of the way from A to Z: -0.80 -0.80 -0.68 -0.68 -0.57 -0.57 -0.27 -0.27 1.47 1.47 1.57 1.57 3.61 3.61 3.64 3.64
0.4 of the way from A to Z: -0.78 -0.78 -0.60 -0.60 -0.51 -0.51 -0.24 -0.24 1.33 1.33 1.53 1.53 3.53 3.53 3.60 3.60
0.6 of the way from A to Z: -0.71 -0.71 -0.54 -0.54 -0.46 -0.46 -0.26 -0.26 1.19 1.19 1.46 1.46 3.42 3.42 3.53 3.53
0.8 of the way from A to Z: -0.66 -0.66 -0.51 -0.51 -0.39 -0.39 -0.30 -0.30 1.11 1.11 1.37 1.37 3.34 3.34 3.47 3.47
0.2 of the way from X to R: -0.82 -0.70 -0.66 -0.50 -0.44 -0.35 -0.34 -0.16 1.01 1.32 1.51 1.60 3.36 3.55 3.58 3.64
0.4 of the way from X to R: -0.86 -0.68 -0.64 -0.53 -0.42 -0.34 -0.31 -0.17 1.04 1.30 1.52 1.59 3.34 3.52 3.52 3.64
0.6 of the way from X to R: -0.78 -0.66 -0.61 -0.56 -0.41 -0.35 -0.26 -0.19 1.09 1.27 1.52 1.58 3.32 3.45 3.51 3.62
0.8 of the way from X to R: -0.72 -0.66 -0.60 -0.58 -0.40 -0.37 -0.23 -0.20 1.14 1.23 1.53 1.56 3.32 3.39 3.51 3.58
0.2 of the way from M to A: -0.84 -0.78 -0.76 -0.71 -0.66 -0.41 -0.34 -0.32 1.40 1.45 1.61 1.63 3.49 3.52 3.65 3.86
0.4 of the way from M to A: -0.83 -0.77 -0.76 -0.71 -0.65 -0.46 -0.33 -0.29 1.44 1.47 1.60 1.63 3.51 3.55 3.66 3.82
0.6 of the way from M to A: -0.83 -0.77 -0.74 -0.70 -0.64 -0.51 -0.32 -0.27 1.48 1.49 1.58 1.63 3.54 3.59 3.67 3.77
0.8 of the way from M to A: -0.82 -0.79 -0.73 -0.71 -0.62 -0.55 -0.30 -0.27 1.51 1.53 1.56 1.61 3.59 3.63 3.66 3.72
The density of states per eV and atom, smeared by 0.1 eV, against the energy in eV from the valence top. An orbital's share counts only what lies in the atoms' spheres. Energies with no states are left out. Columns: total, Ga s, Ga p, Pd d, I p, I d.
-7.0: 0.02 0.01 0.00 0.00 0.00 0.00
-6.8: 0.38 0.13 0.00 0.02 0.04 0.00
-6.6: 0.66 0.23 0.00 0.04 0.08 0.00
-6.4: 0.32 0.12 0.00 0.02 0.04 0.00
-6.2: 0.04 0.02 0.00 0.00 0.01 0.00
-5.0: 0.06 0.00 0.00 0.01 0.02 0.00
-4.8: 0.26 0.00 0.01 0.03 0.07 0.00
-4.6: 0.43 0.00 0.01 0.07 0.12 0.00
-4.4: 0.61 0.00 0.01 0.13 0.18 0.00
-4.2: 1.01 0.00 0.02 0.21 0.29 0.00
-4.0: 0.96 0.00 0.02 0.21 0.28 0.00
-3.8: 1.06 0.00 0.02 0.28 0.29 0.00
-3.6: 1.15 0.00 0.02 0.27 0.34 0.00
-3.4: 0.89 0.00 0.01 0.18 0.28 0.00
-3.2: 0.84 0.00 0.01 0.18 0.27 0.00
-3.0: 0.98 0.01 0.01 0.24 0.30 0.00
-2.8: 1.27 0.01 0.01 0.32 0.39 0.00
-2.6: 1.19 0.00 0.01 0.31 0.37 0.00
-2.4: 1.51 0.00 0.01 0.49 0.43 0.00
-2.2: 1.18 0.00 0.01 0.37 0.36 0.00
-2.0: 1.12 0.00 0.01 0.19 0.45 0.00
-1.8: 1.36 0.00 0.01 0.18 0.59 0.00
-1.6: 1.10 0.00 0.00 0.13 0.50 0.00
-1.4: 0.94 0.00 0.00 0.12 0.43 0.00
-1.2: 0.64 0.00 0.00 0.11 0.28 0.00
-1.0: 1.13 0.01 0.00 0.27 0.45 0.00
-0.8: 0.90 0.01 0.00 0.25 0.34 0.00
-0.6: 0.95 0.01 0.00 0.34 0.31 0.00
-0.4: 0.74 0.01 0.00 0.25 0.26 0.00
-0.2: 0.52 0.00 0.00 0.16 0.20 0.00
0.0: 0.07 0.00 0.00 0.02 0.03 0.00
0.8: 0.04 0.01 0.00 0.01 0.01 0.00
1.0: 0.12 0.03 0.00 0.03 0.03 0.00
1.2: 0.32 0.09 0.00 0.08 0.08 0.00
1.4: 0.54 0.16 0.00 0.13 0.15 0.01
1.6: 0.38 0.12 0.00 0.09 0.11 0.00
1.8: 0.02 0.01 0.00 0.00 0.01 0.00
3.0: 0.01 0.00 0.00 0.00 0.00 0.00
3.2: 0.13 0.01 0.01 0.01 0.02 0.01
3.4: 0.48 0.01 0.04 0.03 0.07 0.02
3.6: 0.66 0.02 0.06 0.04 0.09 0.03
3.8: 0.32 0.01 0.04 0.01 0.03 0.01
4.0: 0.16 0.01 0.02 0.01 0.02 0.01
4.2: 0.33 0.03 0.04 0.01 0.04 0.02
4.4: 0.66 0.05 0.07 0.02 0.07 0.04
4.6: 0.43 0.03 0.04 0.02 0.05 0.03
4.8: 0.43 0.01 0.03 0.02 0.03 0.03
5.0: 0.60 0.01 0.05 0.02 0.04 0.04
5.2: 0.47 0.00 0.04 0.02 0.04 0.03
5.4: 0.55 0.01 0.03 0.02 0.04 0.04
5.6: 0.60 0.01 0.01 0.01 0.04 0.06
5.8: 0.57 0.01 0.01 0.01 0.03 0.05
6.0: 0.74 0.02 0.01 0.01 0.04 0.08
6.2: 1.00 0.02 0.01 0.01 0.06 0.10
6.4: 0.94 0.02 0.02 0.01 0.06 0.10
6.6: 1.06 0.04 0.02 0.01 0.07 0.12
6.8: 0.88 0.34 0.01 0.01 0.06 0.10
7.0: 1.14 13.64 0.01 0.01 0.06 0.09
7.2: 1.20 18.28 0.01 0.01 0.06 0.09
7.4: 0.66 3.00 0.01 0.01 0.04 0.07
7.6: 0.65 0.78 0.01 0.01 0.05 0.08
7.8: 0.73 0.64 0.01 0.01 0.06 0.09
8.0: 0.50 2.18 0.00 0.01 0.04 0.05
8.2: 0.87 1.23 0.01 0.01 0.08 0.11
8.4: 0.74 0.53 0.01 0.01 0.06 0.10
8.6: 0.95 0.79 0.01 0.01 0.07 0.14
8.8: 0.68 0.57 0.01 0.01 0.05 0.09

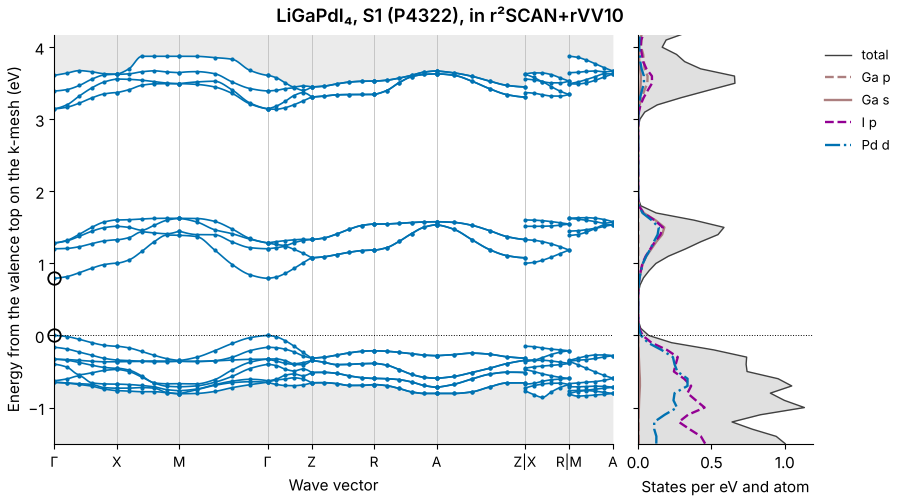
Bands and density of states of S1, in its cell of 28 atoms. The gap is 0.79 eV and direct. The valence top lies at Γ with most weight on I p, and the conduction bottom at Γ with most on Pd d. Dots are calculated levels and lines join them in order of energy; only 16 bands round the valence top were kept, and any others lie in the grey areas. Rings mark the band edges.

S16, an ordered state, has 14 atoms in the cell that was calculated.
Its relaxation, from the learned potential's structure, with the volume in Å³/atom, the pressure in GPa, the largest force in eV/Å and the energy in meV/atom above the last step's:
29.638 +1.00 0.114 +2.59
30.235 +0.51 0.124 +0.90
30.546 -0.06 0.035 +0.04
30.528 +0.01 0.018 0.00
Relaxed:
P-1; a 7.365, b 8.262, c 8.298, α 63.7, β 73.7, γ 73.8
Li 2i 0.253 0.875 0.609
Ga 2i 0.726 0.658 0.907
Pd 2i 0.157 0.534 0.256
I 2i 0.503 0.975 0.758
I 2i 0.534 0.519 0.249
I 2i 0.012 0.219 0.031
I 2i 0.994 0.248 0.529
Li has 6 I at 2.93–3.04 Å; Ga has 3 I at 2.64–2.67 Å; Pd has 4 I at 2.70–2.88 Å; Ga–Pd contacts of 2.36 Å.
By those neighbours, the Li polyhedra share edges with one another and form chains; no two Ga share an anion; the Pd polyhedra share edges with one another and form isolated groups. All the bonds between cations and anions together form a three-dimensional network.

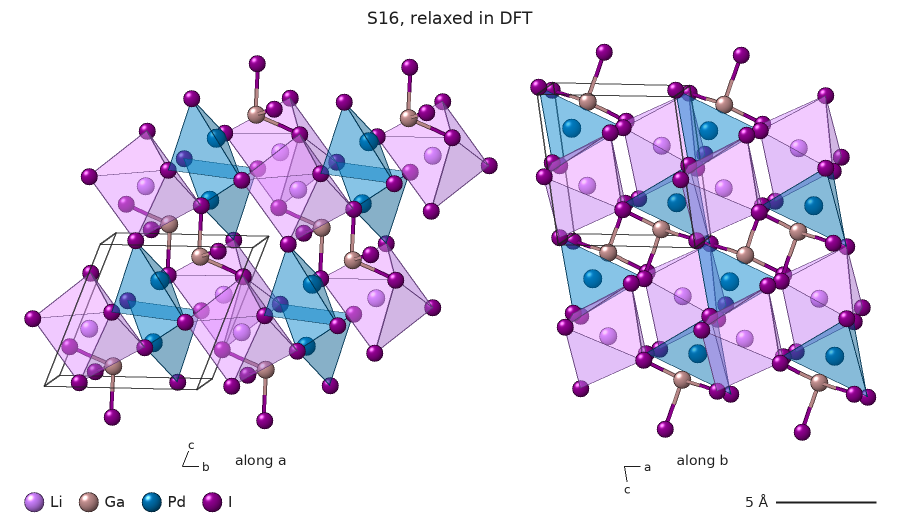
S16, relaxed in DFT, seen along a (left) and along b (right), with its conventional cell outlined. Polyhedra are drawn round Li and Pd.

Volume 30.53 Å³/atom. Energy +13.0 meV/atom above DFT's lowest, where the learned potential had +9.3 above its own lowest of these.
On the final k-mesh, 4×3×3, the largest force is 0.017 eV/Å.
The gap is 0.84 eV, and direct.
The valence top lies at Γ, and is, by the weights at the k-mesh's own edge, 53% Pd d and 45% I p. Its inverse masses along x, y and z are 0.64, 1.35 and 3.41 per electron mass.
The conduction bottom lies at Γ, and is, by the weights at the k-mesh's own edge, 36% Ga s, 29% Pd d, 25% I p and 7% I s. Its inverse masses along x, y and z are 2.38, 2.03 and 2.96 per electron mass.
The relaxation and the bands in r²SCAN+rVV10 took 2586 s on 16 CPU cores (AMD EPYC).
In our DFT code, on that code's own k-mesh, r²SCAN without rVV10 gives a gap of 0.86 eV and the hybrid with 16.3% exact exchange 1.83 eV. That share is 1/ε∞, with ε∞ = 6.15 from r²SCAN's linear response for S1, since this one's own ε∞ wasn't calculated. Adding the shift gives 1.81 eV.
The bands nearest the valence top, in eV from it:
Γ: -1.33 -1.32 -1.24 -1.05 -0.54 -0.40 -0.22 0.00 0.84 1.16 2.97 3.41 3.77 4.23 4.42 4.49
X: -1.45 -1.36 -1.28 -0.96 -0.83 -0.59 -0.58 -0.33 1.41 1.44 3.64 4.05 4.15 4.30 4.67 5.04
Y: -1.35 -1.27 -0.99 -0.97 -0.78 -0.61 -0.54 -0.16 1.03 1.12 3.33 3.64 3.69 3.92 4.15 4.34
Z: -1.40 -1.29 -1.20 -0.94 -0.82 -0.71 -0.57 -0.32 1.35 1.47 3.55 4.08 4.37 4.47 4.62 4.88
R: -1.50 -1.45 -1.27 -1.12 -0.81 -0.53 -0.53 -0.39 1.12 1.22 3.26 3.35 4.42 4.59 4.68 5.08
T: -1.46 -1.33 -1.14 -1.14 -1.04 -0.73 -0.63 -0.38 1.19 1.50 3.83 3.84 4.26 4.39 4.79 5.00
U: -1.57 -1.36 -1.30 -1.09 -0.49 -0.37 -0.30 -0.09 1.25 1.31 3.03 3.47 4.39 4.53 4.62 4.99
V: -1.33 -1.32 -1.18 -1.12 -1.00 -0.60 -0.58 -0.53 1.21 1.54 3.63 4.08 4.24 4.24 4.58 4.94
0.25 of the way from Γ to X: -1.35 -1.28 -1.20 -1.09 -0.54 -0.48 -0.23 -0.12 0.96 1.20 3.07 3.54 3.84 4.25 4.41 4.54
0.5 of the way from Γ to X: -1.36 -1.30 -1.25 -1.02 -0.66 -0.56 -0.34 -0.26 1.18 1.28 3.30 3.83 4.00 4.24 4.42 4.65
0.75 of the way from Γ to X: -1.41 -1.36 -1.27 -0.96 -0.79 -0.58 -0.52 -0.31 1.35 1.40 3.54 4.06 4.10 4.25 4.53 4.87
0.25 of the way from Y to Γ: -1.38 -1.24 -1.02 -0.95 -0.74 -0.66 -0.54 -0.13 1.05 1.12 3.35 3.60 3.75 4.01 4.16 4.38
0.5 of the way from Y to Γ: -1.44 -1.26 -1.08 -0.97 -0.67 -0.61 -0.49 -0.07 1.04 1.14 3.31 3.45 3.82 4.15 4.26 4.42
0.75 of the way from Y to Γ: -1.38 -1.31 -1.17 -1.02 -0.59 -0.46 -0.33 -0.02 0.93 1.16 3.10 3.41 3.79 4.20 4.40 4.47
0.25 of the way from Γ to Z: -1.40 -1.29 -1.15 -1.09 -0.54 -0.48 -0.23 -0.13 0.94 1.22 3.06 3.55 3.88 4.21 4.43 4.54
0.5 of the way from Γ to Z: -1.38 -1.26 -1.20 -1.03 -0.65 -0.54 -0.40 -0.25 1.11 1.38 3.27 3.88 4.14 4.21 4.34 4.72
0.75 of the way from Γ to Z: -1.37 -1.30 -1.19 -0.97 -0.78 -0.63 -0.55 -0.29 1.26 1.48 3.47 4.16 4.25 4.32 4.45 4.93
0.25 of the way from R to Γ: -1.53 -1.44 -1.28 -1.09 -0.81 -0.52 -0.51 -0.32 1.07 1.27 3.32 3.40 4.41 4.43 4.71 4.83
0.5 of the way from R to Γ: -1.49 -1.43 -1.23 -1.07 -0.72 -0.47 -0.43 -0.18 1.02 1.24 3.30 3.46 4.14 4.33 4.57 4.77
0.75 of the way from R to Γ: -1.44 -1.30 -1.16 -1.11 -0.59 -0.42 -0.30 -0.05 0.94 1.16 3.08 3.44 3.88 4.34 4.47 4.51
0.25 of the way from Γ to T: -1.42 -1.28 -1.20 -1.05 -0.62 -0.51 -0.34 -0.11 0.97 1.22 3.15 3.52 3.90 4.26 4.40 4.54
0.5 of the way from Γ to T: -1.46 -1.30 -1.21 -1.00 -0.76 -0.69 -0.48 -0.28 1.07 1.37 3.43 3.78 4.16 4.25 4.54 4.64
0.75 of the way from Γ to T: -1.46 -1.32 -1.20 -1.06 -0.92 -0.75 -0.58 -0.35 1.13 1.48 3.61 3.96 4.18 4.42 4.65 4.77
0.25 of the way from U to Γ: -1.48 -1.45 -1.17 -1.09 -0.49 -0.39 -0.28 -0.08 1.13 1.34 3.00 3.53 4.30 4.51 4.69 4.85
0.5 of the way from U to Γ: -1.49 -1.42 -1.21 -0.98 -0.50 -0.40 -0.25 -0.05 0.97 1.28 2.97 3.58 4.12 4.45 4.56 4.66
0.75 of the way from U to Γ: -1.39 -1.32 -1.18 -1.04 -0.52 -0.40 -0.23 -0.01 0.88 1.18 2.96 3.49 3.90 4.33 4.38 4.50
0.25 of the way from Γ to V: -1.39 -1.26 -1.23 -1.08 -0.60 -0.51 -0.30 -0.12 1.03 1.18 3.18 3.53 3.80 4.26 4.44 4.53
0.5 of the way from Γ to V: -1.45 -1.25 -1.17 -1.15 -0.79 -0.59 -0.43 -0.28 1.15 1.35 3.52 3.77 3.90 4.25 4.41 4.60
0.75 of the way from Γ to V: -1.33 -1.30 -1.24 -1.08 -0.98 -0.62 -0.49 -0.44 1.17 1.50 3.63 3.92 4.09 4.33 4.46 4.72
The density of states per eV and atom, smeared by 0.1 eV, against the energy in eV from the valence top. An orbital's share counts only what lies in the atoms' spheres. Energies with no states are left out. Columns: total, Ga s, Ga p, Pd d, I p, I d.
-7.0: 0.06 0.02 0.00 0.00 0.01 0.00
-6.8: 0.52 0.18 0.00 0.01 0.09 0.00
-6.6: 0.67 0.23 0.00 0.02 0.12 0.00
-6.4: 0.18 0.06 0.00 0.01 0.03 0.00
-5.0: 0.02 0.00 0.00 0.00 0.01 0.00
-4.8: 0.21 0.00 0.00 0.01 0.07 0.00
-4.6: 0.72 0.00 0.01 0.04 0.25 0.00
-4.4: 0.79 0.00 0.02 0.06 0.28 0.00
-4.2: 0.91 0.00 0.02 0.10 0.32 0.00
-4.0: 0.96 0.00 0.02 0.11 0.34 0.00
-3.8: 1.19 0.00 0.02 0.20 0.41 0.00
-3.6: 1.36 0.01 0.02 0.32 0.43 0.00
-3.4: 1.10 0.01 0.01 0.24 0.37 0.00
-3.2: 1.17 0.01 0.01 0.24 0.41 0.00
-3.0: 1.12 0.00 0.01 0.22 0.40 0.00
-2.8: 1.03 0.00 0.01 0.20 0.37 0.00
-2.6: 1.10 0.01 0.01 0.21 0.40 0.00
-2.4: 1.17 0.01 0.01 0.24 0.42 0.00
-2.2: 1.28 0.00 0.01 0.26 0.48 0.00
-2.0: 1.13 0.00 0.01 0.24 0.43 0.00
-1.8: 0.89 0.00 0.00 0.21 0.33 0.00
-1.6: 1.12 0.01 0.00 0.38 0.36 0.00
-1.4: 1.13 0.01 0.01 0.33 0.40 0.00
-1.2: 1.03 0.01 0.01 0.30 0.37 0.00
-1.0: 0.62 0.01 0.01 0.17 0.22 0.00
-0.8: 0.65 0.00 0.00 0.30 0.14 0.00
-0.6: 0.94 0.00 0.00 0.45 0.21 0.01
-0.4: 0.79 0.00 0.00 0.35 0.20 0.00
-0.2: 0.33 0.00 0.00 0.13 0.10 0.00
0.0: 0.09 0.00 0.00 0.03 0.03 0.00
0.8: 0.02 0.01 0.00 0.01 0.00 0.00
1.0: 0.22 0.06 0.00 0.06 0.05 0.00
1.2: 0.55 0.15 0.00 0.13 0.14 0.01
1.4: 0.52 0.14 0.00 0.12 0.14 0.01
1.6: 0.12 0.03 0.00 0.03 0.03 0.00
2.8: 0.01 0.00 0.00 0.00 0.00 0.00
3.0: 0.05 0.00 0.00 0.00 0.00 0.00
3.2: 0.09 0.01 0.01 0.00 0.01 0.00
3.4: 0.41 0.04 0.03 0.01 0.04 0.02
3.6: 0.37 0.03 0.03 0.01 0.04 0.02
3.8: 0.33 0.02 0.03 0.01 0.03 0.02
4.0: 0.42 0.02 0.04 0.01 0.04 0.03
4.2: 0.64 0.02 0.06 0.02 0.05 0.04
4.4: 0.75 0.02 0.07 0.02 0.06 0.05
4.6: 0.65 0.01 0.06 0.02 0.06 0.05
4.8: 0.64 0.01 0.06 0.02 0.06 0.05
5.0: 0.50 0.01 0.03 0.01 0.04 0.04
5.2: 0.62 0.01 0.02 0.01 0.05 0.05
5.4: 0.58 0.01 0.02 0.01 0.04 0.05
5.6: 0.72 0.01 0.02 0.01 0.05 0.07
5.8: 0.68 0.01 0.01 0.01 0.04 0.07
6.0: 0.90 0.01 0.02 0.02 0.06 0.09
6.2: 0.86 0.02 0.01 0.01 0.06 0.09
6.4: 0.88 0.02 0.01 0.01 0.06 0.10
6.6: 0.86 0.02 0.01 0.01 0.07 0.10
6.8: 0.89 0.02 0.01 0.01 0.07 0.10

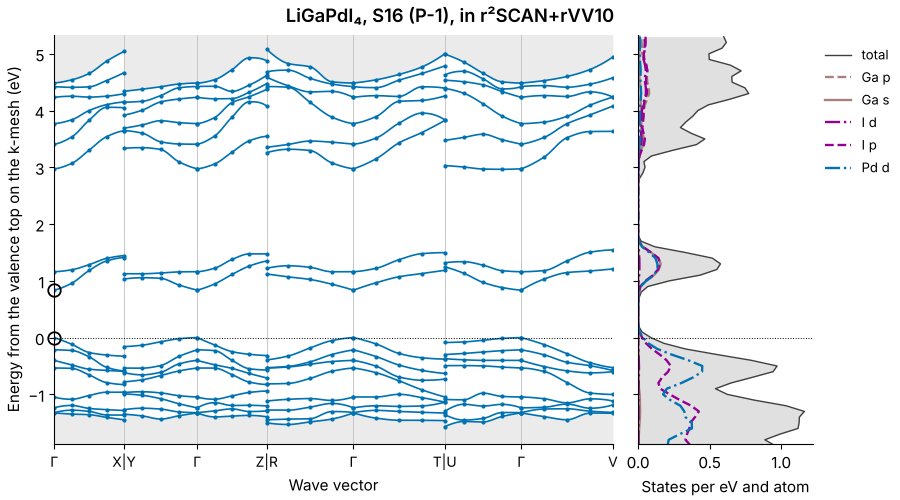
Bands and density of states of S16, in its cell of 14 atoms. The gap is 0.84 eV and direct. The valence top lies at Γ with most weight on Pd d, and the conduction bottom at Γ with most on Ga s. Dots are calculated levels and lines join them in order of energy; only 16 bands round the valence top were kept, and any others lie in the grey areas. Rings mark the band edges.

S250, an ordered state, has 28 atoms in the cell that was calculated.
Its relaxation, from the learned potential's structure, with the volume in Å³/atom, the pressure in GPa, the largest force in eV/Å and the energy in meV/atom above the last step's:
31.531 +0.87 0.177 +2.62
32.166 +0.57 0.187 +1.22
32.700 -0.03 0.021 0.00
Relaxed:
Pna21; a 6.692, b 10.193, c 13.424, α 90.0, β 90.0, γ 90.0
Li 4a 0.347 0.623 0.946
Ga 4a 0.748 0.129 0.121
Pd 4a 0.500 0.749 0.723
I 4a 0.754 0.444 0.181
I 4a 0.256 0.626 0.149
I 4a 0.251 0.855 0.432
I 4a 0.748 0.626 0.884
Li has 4 I at 2.77–2.81 Å; Ga has 2 I at 2.55–2.63 Å; Pd has 4 I at 2.65–3.02 Å; Ga–Pd contacts of 2.48 Å.
By those neighbours, the Li polyhedra share corners with one another and form chains; no two Ga share an anion; the Pd polyhedra share edges with one another and form chains. All the bonds between cations and anions together form chains.

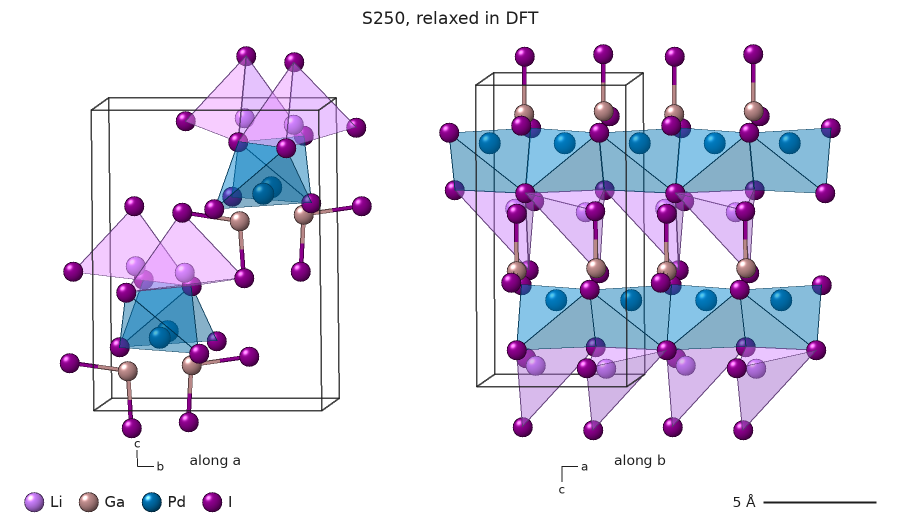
S250, relaxed in DFT, seen along a (left) and along b (right), with its conventional cell outlined. Polyhedra are drawn round Li and Pd.

Volume 32.70 Å³/atom. Energy +12.9 meV/atom above DFT's lowest, where the learned potential had +17.2 above its own lowest of these.
On the final k-mesh, 4×3×2, the largest force is 0.049 eV/Å.
The gap is 1.35 eV, and the smallest direct one 1.51 eV.
The valence top lies at R, and is, by the weights at the k-mesh's own edge, 59% I p and 36% Pd d, 2-fold degenerate or nearly so. Its inverse masses along x, y and z, as a mean over those bands, are 0.86, 0.57 and 1.31 per electron mass.
The conduction bottom lies at 0.5 of the way from Γ to X, and is, by the weights at the k-mesh's own edge, 35% Pd d, 31% Ga s and 28% I p. Its inverse masses along x, y and z are 0.50, 1.04 and 1.35 per electron mass.
The relaxation and the bands in r²SCAN+rVV10 took 2342 s on 60 CPU cores (AMD EPYC).
In our DFT code, on that code's own k-mesh, r²SCAN without rVV10 gives a gap of 1.42 eV and the hybrid with 16.3% exact exchange 2.26 eV. That share is 1/ε∞, with ε∞ = 6.15 from r²SCAN's linear response for S1, since this one's own ε∞ wasn't calculated. Adding the shift gives 2.19 eV.
The bands nearest the valence top, in eV from it:
Γ: -0.49 -0.44 -0.41 -0.41 -0.35 -0.31 -0.10 -0.08 1.43 1.71 1.76 1.91 3.15 3.35 4.58 4.61
X: -0.56 -0.56 -0.47 -0.47 -0.34 -0.34 -0.03 -0.03 1.53 1.53 1.74 1.74 3.09 3.09 3.27 3.27
S: -0.55 -0.55 -0.52 -0.52 -0.22 -0.22 -0.20 -0.20 1.80 1.80 1.81 1.81 3.27 3.27 3.29 3.29
Y: -0.42 -0.42 -0.34 -0.34 -0.30 -0.30 -0.19 -0.19 1.57 1.57 2.26 2.26 3.24 3.24 4.50 4.50
Z: -0.44 -0.44 -0.36 -0.36 -0.34 -0.34 -0.09 -0.09 1.62 1.62 1.79 1.79 3.25 3.25 4.71 4.71
U: -0.47 -0.47 -0.47 -0.47 -0.18 -0.18 -0.18 -0.18 1.65 1.65 1.65 1.65 3.18 3.18 3.18 3.18
R: -0.57 -0.57 -0.55 -0.55 -0.43 -0.43 0.02 0.02 1.78 1.78 1.86 1.86 3.26 3.26 3.30 3.30
T: -0.47 -0.47 -0.40 -0.40 -0.25 -0.25 -0.19 -0.19 1.63 1.63 2.25 2.25 3.25 3.25 4.28 4.28
0.5 of the way from Γ to X: -0.58 -0.53 -0.51 -0.39 -0.24 -0.24 -0.23 -0.22 1.38 1.70 1.81 2.00 2.96 3.14 3.97 4.05
0.5 of the way from X to S: -0.60 -0.60 -0.48 -0.48 -0.30 -0.30 -0.09 -0.09 1.64 1.64 1.80 1.80 3.17 3.17 3.29 3.29
0.5 of the way from S to Y: -0.60 -0.60 -0.38 -0.38 -0.18 -0.18 -0.16 -0.16 1.65 1.65 2.13 2.13 3.03 3.03 3.88 3.88
0.5 of the way from Y to Γ: -0.52 -0.43 -0.39 -0.34 -0.30 -0.27 -0.16 -0.13 1.41 1.70 1.99 2.12 3.17 3.31 4.58 4.62
0.5 of the way from Γ to Z: -0.47 -0.42 -0.38 -0.38 -0.36 -0.33 -0.10 -0.09 1.50 1.72 1.72 1.87 3.18 3.32 4.60 4.66
0.5 of the way from Z to U: -0.55 -0.55 -0.47 -0.47 -0.29 -0.29 -0.18 -0.18 1.57 1.57 1.90 1.90 3.04 3.04 4.02 4.02
0.5 of the way from U to R: -0.51 -0.51 -0.51 -0.51 -0.36 -0.36 -0.03 -0.03 1.71 1.71 1.75 1.75 3.21 3.21 3.24 3.24
0.5 of the way from R to T: -0.56 -0.56 -0.39 -0.39 -0.27 -0.27 -0.06 -0.06 1.68 1.68 2.14 2.14 3.02 3.02 3.83 3.83
0.5 of the way from T to Z: -0.46 -0.46 -0.41 -0.41 -0.28 -0.28 -0.13 -0.13 1.59 1.59 2.04 2.04 3.25 3.25 4.61 4.61
0.5 of the way from X to U: -0.53 -0.53 -0.46 -0.46 -0.30 -0.30 -0.07 -0.07 1.57 1.57 1.72 1.72 3.12 3.12 3.24 3.24
0.5 of the way from Y to T: -0.44 -0.44 -0.38 -0.38 -0.27 -0.27 -0.19 -0.19 1.60 1.60 2.25 2.25 3.24 3.24 4.36 4.36
0.5 of the way from S to R: -0.57 -0.55 -0.54 -0.54 -0.38 -0.37 -0.05 -0.04 1.78 1.79 1.84 1.85 3.26 3.27 3.29 3.30
The density of states per eV and atom, smeared by 0.1 eV, against the energy in eV from the valence top. An orbital's share counts only what lies in the atoms' spheres. Energies with no states are left out. Columns: total, Ga s, Pd d, I p, I d.
-6.4: 0.18 0.06 0.01 0.02 0.00
-6.2: 0.60 0.21 0.03 0.07 0.00
-6.0: 0.38 0.14 0.02 0.05 0.00
-5.8: 0.23 0.09 0.02 0.03 0.00
-5.6: 0.03 0.01 0.00 0.00 0.00
-4.8: 0.01 0.00 0.00 0.00 0.00
-4.6: 0.25 0.00 0.06 0.07 0.00
-4.4: 0.44 0.00 0.10 0.12 0.00
-4.2: 0.44 0.01 0.11 0.13 0.00
-4.0: 0.48 0.01 0.13 0.13 0.00
-3.8: 0.91 0.00 0.25 0.24 0.00
-3.6: 0.76 0.00 0.19 0.21 0.00
-3.4: 0.68 0.00 0.16 0.19 0.00
-3.2: 1.12 0.00 0.27 0.31 0.00
-3.0: 1.15 0.00 0.34 0.30 0.00
-2.8: 1.08 0.00 0.31 0.29 0.00
-2.6: 1.05 0.00 0.30 0.29 0.00
-2.4: 0.99 0.00 0.29 0.27 0.00
-2.2: 1.09 0.00 0.35 0.30 0.00
-2.0: 1.36 0.00 0.44 0.38 0.00
-1.8: 1.18 0.00 0.30 0.39 0.00
-1.6: 1.06 0.00 0.19 0.41 0.00
-1.4: 1.28 0.00 0.26 0.49 0.00
-1.2: 1.25 0.00 0.23 0.50 0.00
-1.0: 1.27 0.00 0.16 0.57 0.00
-0.8: 1.41 0.01 0.18 0.65 0.00
-0.6: 1.35 0.01 0.20 0.61 0.00
-0.4: 1.08 0.01 0.20 0.47 0.00
-0.2: 0.90 0.01 0.20 0.37 0.00
0.0: 0.28 0.00 0.06 0.12 0.00
0.2: 0.01 0.00 0.00 0.00 0.00
1.2: 0.01 0.00 0.00 0.00 0.00
1.4: 0.12 0.03 0.03 0.03 0.00
1.6: 0.45 0.12 0.11 0.12 0.01
1.8: 0.41 0.11 0.11 0.11 0.01
2.0: 0.26 0.06 0.07 0.08 0.00
2.2: 0.17 0.04 0.05 0.05 0.00
2.4: 0.01 0.00 0.00 0.00 0.00
2.8: 0.03 0.00 0.00 0.00 0.00
3.0: 0.29 0.00 0.03 0.05 0.01
3.2: 0.44 0.01 0.05 0.07 0.01
3.4: 0.13 0.00 0.01 0.02 0.00
3.8: 0.13 0.01 0.01 0.01 0.00
4.0: 0.20 0.01 0.01 0.02 0.01
4.2: 0.03 0.00 0.00 0.00 0.00
4.4: 0.14 0.01 0.00 0.01 0.01
4.6: 0.49 0.03 0.02 0.04 0.03
4.8: 0.60 0.04 0.01 0.06 0.04
5.0: 0.59 0.03 0.01 0.05 0.04
5.2: 0.61 0.04 0.01 0.05 0.04
5.4: 0.62 0.03 0.01 0.05 0.04
5.6: 0.49 0.02 0.01 0.04 0.03
5.8: 0.51 0.02 0.01 0.04 0.04
6.0: 0.65 0.01 0.01 0.05 0.05
6.2: 0.68 0.01 0.01 0.05 0.05
6.4: 0.67 0.01 0.01 0.05 0.06
6.6: 0.86 0.02 0.01 0.05 0.08
6.8: 0.72 0.02 0.01 0.05 0.07
7.0: 0.85 0.04 0.01 0.05 0.09
7.2: 0.72 0.04 0.01 0.04 0.08
7.4: 0.72 0.04 0.01 0.05 0.08

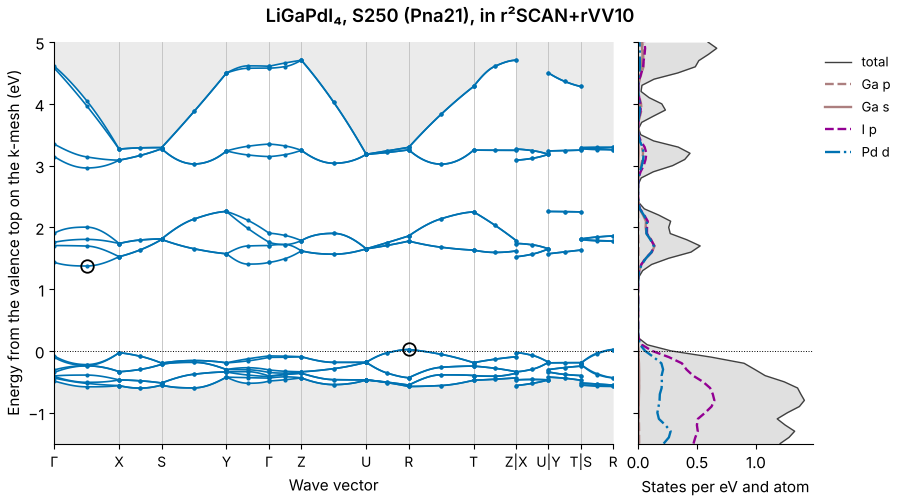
Bands and density of states of S250, in its cell of 28 atoms. The gap is 1.35 eV and indirect. The valence top lies at R with most weight on I p, and the conduction bottom between Γ and X with most on Pd d. Dots are calculated levels and lines join them in order of energy; only 16 bands round the valence top were kept, and any others lie in the grey areas. Rings mark the band edges.

S251, an ordered state, has 28 atoms in the cell that was calculated.
Relaxed:
P21; a 8.381, b 12.510, c 8.389, α 90.0, β 90.2, γ 90.0
Li 2a 0.999 0.374 0.731
Li 2a 0.213 0.623 0.502
Ga 2a 0.244 0.124 0.500
Ga 2a 0.500 0.373 0.769
Pd 2a 0.532 0.755 0.470
Pd 2a 0.532 0.492 0.531
I 2a 0.742 0.368 0.961
I 2a 0.960 0.630 0.263
I 2a 0.259 0.379 0.960
I 2a 0.039 0.117 0.262
I 2a 0.225 0.384 0.452
I 2a 0.539 0.135 0.241
I 2a 0.226 0.863 0.547
I 2a 0.460 0.613 0.241
Li has 6 I at 2.90–3.06 Å; Ga has 2 I at 2.59–2.63 Å; Pd has 4 I at 2.68–2.98 Å.
By those neighbours, the Li polyhedra share edges with one another and form chains; no two Ga share an anion; the Pd polyhedra share edges with one another and form chains. All the bonds between cations and anions together form sheets.
Volume 31.41 Å³/atom. Energy +16.6 meV/atom above DFT's lowest, where the learned potential had +17.2 above its own lowest of these.
On the final k-mesh, 3×3×2, the largest force is 0.027 eV/Å.
The gap is 0.91 eV, and direct.
The valence top lies at Γ, and is, by the weights at the k-mesh's own edge, 68% I p and 31% Pd d. Its inverse masses along x, y and z are 0.82, 1.91 and 0.44 per electron mass.
The conduction bottom lies at Γ, and is, by the weights at the k-mesh's own edge, 32% Pd d, 32% Ga s and 29% I p. Its inverse masses along x, y and z are 0.81, 1.70 and 1.33 per electron mass.
The relaxation and the bands in r²SCAN+rVV10 took 3539 s on 60 CPU cores (Intel(R) Xeon(R) Processor).
In our DFT code, on that code's own k-mesh, r²SCAN without rVV10 gives a gap of 0.92 eV and the hybrid with 16.3% exact exchange 1.71 eV. That share is 1/ε∞, with ε∞ = 6.15 from r²SCAN's linear response for S1, since this one's own ε∞ wasn't calculated. Adding the shift gives 1.69 eV.

S258, an ordered state, has 14 atoms in the cell that was calculated.
Its relaxation, from the learned potential's structure, with the volume in Å³/atom, the pressure in GPa, the largest force in eV/Å and the energy in meV/atom above the last step's:
30.431 +0.97 0.190 +2.59
31.044 +0.63 0.196 +1.43
31.393 -0.03 0.029 +0.04
31.303 -0.02 0.025 +0.02
31.285 +0.01 0.014 0.00
Relaxed:
P1; a 4.125, b 7.389, c 14.369, α 90.0, β 90.5, γ 90.0
Li 0.238 0.942 0.433
Li 0.737 0.058 0.934
Ga 0.786 0.076 0.205
Ga 0.285 0.925 0.705
Pd 0.289 0.193 0.138
Pd 0.788 0.807 0.638
I 0.241 0.212 0.805
I 0.191 0.299 0.316
I 0.741 0.788 0.305
I 0.690 0.701 0.816
I 0.775 0.388 0.048
I 0.732 0.121 0.546
I 0.232 0.878 0.047
I 0.275 0.612 0.547
Li has 6 I at 2.91–3.14 Å; Ga has 2 I at 2.57–2.83 Å; Pd has 4 I at 2.68–2.86 Å; Ga–Pd contacts of 2.42–2.46 Å.
By those neighbours, the Li polyhedra share edges with one another and form chains; no two Ga share an anion; the Pd polyhedra share corners with one another and form chains. All the bonds between cations and anions together form sheets.

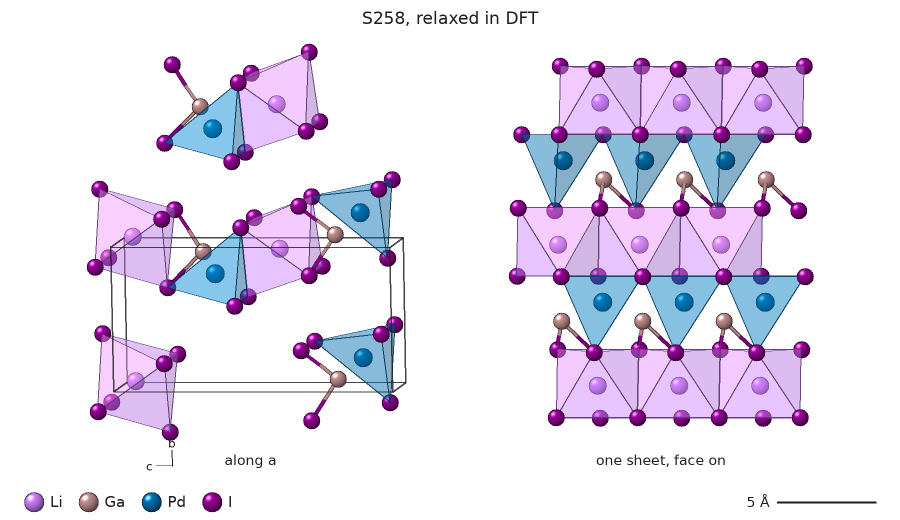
S258, relaxed in DFT, seen along a (left) and as one sheet, face on (right), with its conventional cell outlined. Polyhedra are drawn round Li and Pd.

Volume 31.29 Å³/atom. Energy +10.3 meV/atom above DFT's lowest, where the learned potential had +17.3 above its own lowest of these.
On the final k-mesh, 6×3×2, the largest force is 0.016 eV/Å.
The gap is 1.09 eV, and the smallest direct one 1.16 eV.
The valence top lies at Γ, and is, by the weights at the k-mesh's own edge, 76% I p and 21% Pd d. Its inverse masses along x, y and z are 2.61, 0.30 and 0.17 per electron mass.
The conduction bottom lies at 0.5 of the way from Y to Γ, and is, by the weights at the k-mesh's own edge, 35% Pd d, 32% I p, 27% Ga s and 3% I s. Its inverse masses along x, y and z are 1.22, 0.93 and 1.28 per electron mass.
The relaxation and the bands in r²SCAN+rVV10 took 6131 s on 16 CPU cores (AMD EPYC).
In our DFT code, on that code's own k-mesh, r²SCAN without rVV10 gives a gap of 1.11 eV and the hybrid with 16.3% exact exchange 1.92 eV. That share is 1/ε∞, with ε∞ = 6.15 from r²SCAN's linear response for S1, since this one's own ε∞ wasn't calculated. Adding the shift gives 1.90 eV.
The bands nearest the valence top, in eV from it:
Γ: -0.89 -0.78 -0.64 -0.58 -0.35 -0.15 -0.04 0.00 1.16 1.63 3.48 3.67 4.20 4.54 4.61 4.65
X: -0.95 -0.89 -0.82 -0.58 -0.47 -0.39 -0.27 -0.10 1.40 1.79 3.61 3.98 4.44 4.74 4.86 5.30
Y: -1.43 -1.43 -1.18 -1.18 -0.85 -0.84 -0.76 -0.76 1.57 1.58 3.17 3.17 4.21 4.21 5.05 5.05
Z: -0.88 -0.87 -0.64 -0.63 -0.25 -0.24 -0.02 -0.01 1.44 1.44 3.56 3.57 4.38 4.39 4.67 4.68
R_2: -1.53 -1.40 -1.19 -1.18 -0.87 -0.81 -0.50 -0.49 1.20 1.35 2.75 3.14 3.79 3.98 4.88 4.89
T_2: -1.68 -1.56 -1.16 -1.05 -0.85 -0.83 -0.75 -0.67 1.50 1.56 3.06 3.35 4.20 4.38 5.08 5.15
U_2: -0.94 -0.93 -0.70 -0.69 -0.48 -0.48 -0.19 -0.18 1.59 1.59 3.86 3.87 4.66 4.67 4.89 4.90
V_2: -1.39 -1.39 -1.17 -1.17 -0.81 -0.80 -0.53 -0.52 1.21 1.22 3.02 3.02 3.80 3.80 4.78 4.78
0.25 of the way from Γ to X: -0.87 -0.76 -0.68 -0.57 -0.39 -0.19 -0.08 -0.01 1.18 1.66 3.53 3.73 4.25 4.51 4.66 4.75
0.5 of the way from Γ to X: -0.88 -0.78 -0.71 -0.59 -0.47 -0.28 -0.16 -0.05 1.25 1.72 3.60 3.86 4.36 4.53 4.77 5.03
0.75 of the way from Γ to X: -0.92 -0.85 -0.76 -0.61 -0.49 -0.35 -0.24 -0.08 1.35 1.77 3.61 3.95 4.42 4.66 4.85 5.26
0.25 of the way from Y to Γ: -1.48 -1.38 -1.20 -1.10 -0.94 -0.74 -0.66 -0.53 1.30 1.56 3.14 3.39 4.23 4.45 4.99 5.17
0.5 of the way from Y to Γ: -1.14 -1.12 -1.05 -0.95 -0.89 -0.54 -0.38 -0.31 1.09 1.48 3.41 3.63 4.43 4.44 5.11 5.12
0.75 of the way from Y to Γ: -1.02 -0.94 -0.81 -0.59 -0.48 -0.33 -0.24 -0.18 1.14 1.59 3.78 3.81 4.09 4.37 4.78 4.90
0.25 of the way from Γ to Z: -0.90 -0.79 -0.64 -0.59 -0.34 -0.16 -0.04 0.00 1.18 1.62 3.49 3.66 4.22 4.55 4.59 4.67
0.5 of the way from Γ to Z: -0.92 -0.81 -0.64 -0.60 -0.31 -0.18 -0.03 -0.01 1.25 1.58 3.50 3.64 4.25 4.54 4.58 4.71
0.75 of the way from Γ to Z: -0.92 -0.83 -0.65 -0.62 -0.28 -0.21 -0.03 -0.01 1.34 1.52 3.53 3.61 4.31 4.47 4.63 4.72
0.25 of the way from R_2 to Γ: -1.41 -1.37 -1.21 -1.19 -0.79 -0.71 -0.59 -0.47 1.26 1.38 2.98 3.12 4.00 4.19 4.93 5.08
0.5 of the way from R_2 to Γ: -1.24 -1.16 -1.00 -0.90 -0.74 -0.63 -0.47 -0.36 1.29 1.48 3.19 3.56 4.32 4.51 5.07 5.25
0.75 of the way from R_2 to Γ: -1.02 -0.89 -0.80 -0.67 -0.48 -0.39 -0.26 -0.20 1.23 1.59 3.71 3.89 4.11 4.43 4.80 4.99
0.25 of the way from Γ to T_2: -1.02 -0.90 -0.79 -0.62 -0.46 -0.35 -0.25 -0.18 1.18 1.56 3.77 3.82 4.09 4.41 4.77 4.90
0.5 of the way from Γ to T_2: -1.16 -1.12 -1.03 -0.89 -0.80 -0.60 -0.39 -0.36 1.17 1.40 3.41 3.65 4.40 4.50 5.06 5.13
0.75 of the way from Γ to T_2: -1.58 -1.42 -1.17 -1.13 -0.77 -0.75 -0.62 -0.62 1.33 1.45 3.28 3.31 4.29 4.43 5.11 5.17
0.25 of the way from U_2 to Γ: -0.90 -0.86 -0.76 -0.66 -0.49 -0.43 -0.19 -0.14 1.49 1.65 3.76 3.89 4.55 4.65 4.84 4.97
0.5 of the way from U_2 to Γ: -0.88 -0.78 -0.74 -0.62 -0.45 -0.33 -0.15 -0.07 1.34 1.66 3.64 3.83 4.41 4.55 4.75 4.96
0.75 of the way from U_2 to Γ: -0.88 -0.77 -0.68 -0.58 -0.38 -0.20 -0.08 -0.02 1.20 1.65 3.54 3.73 4.27 4.52 4.66 4.76
0.25 of the way from Γ to V_2: -1.02 -0.92 -0.80 -0.67 -0.48 -0.38 -0.23 -0.20 1.19 1.61 3.73 3.86 4.11 4.42 4.81 4.98
0.5 of the way from Γ to V_2: -1.25 -1.17 -1.05 -0.91 -0.82 -0.60 -0.39 -0.37 1.24 1.53 3.13 3.64 4.28 4.54 5.09 5.22
0.75 of the way from Γ to V_2: -1.41 -1.34 -1.23 -1.13 -0.81 -0.72 -0.61 -0.47 1.25 1.33 2.89 3.30 3.98 4.13 4.90 5.01
The density of states per eV and atom, smeared by 0.1 eV, against the energy in eV from the valence top. An orbital's share counts only what lies in the atoms' spheres. Energies with no states are left out. Columns: total, Ga s, Ga p, Pd d, I p, I d.
-7.0: 0.01 0.00 0.00 0.00 0.00 0.00
-6.8: 0.11 0.04 0.00 0.01 0.01 0.00
-6.6: 0.58 0.20 0.00 0.04 0.07 0.00
-6.4: 0.68 0.25 0.00 0.05 0.08 0.00
-6.2: 0.06 0.02 0.00 0.00 0.01 0.00
-4.6: 0.05 0.00 0.00 0.01 0.02 0.00
-4.4: 0.62 0.00 0.01 0.09 0.18 0.00
-4.2: 0.95 0.00 0.02 0.17 0.27 0.00
-4.0: 0.94 0.00 0.02 0.24 0.25 0.00
-3.8: 1.25 0.00 0.02 0.39 0.31 0.00
-3.6: 1.78 0.00 0.03 0.58 0.45 0.01
-3.4: 1.35 0.00 0.01 0.39 0.37 0.00
-3.2: 0.78 0.00 0.01 0.22 0.22 0.00
-3.0: 0.59 0.00 0.01 0.13 0.19 0.00
-2.8: 1.10 0.00 0.01 0.26 0.34 0.00
-2.6: 1.01 0.00 0.01 0.25 0.32 0.00
-2.4: 1.06 0.00 0.01 0.34 0.29 0.00
-2.2: 0.97 0.00 0.01 0.23 0.32 0.00
-2.0: 1.29 0.01 0.01 0.28 0.47 0.00
-1.8: 1.12 0.01 0.01 0.19 0.45 0.00
-1.6: 1.12 0.01 0.01 0.14 0.49 0.00
-1.4: 1.21 0.01 0.01 0.16 0.54 0.00
-1.2: 1.11 0.01 0.01 0.19 0.48 0.00
-1.0: 0.91 0.01 0.00 0.16 0.40 0.00
-0.8: 1.18 0.01 0.01 0.29 0.45 0.00
-0.6: 1.18 0.01 0.01 0.28 0.46 0.00
-0.4: 0.79 0.01 0.00 0.20 0.31 0.00
-0.2: 0.34 0.00 0.00 0.07 0.15 0.00
0.0: 0.12 0.00 0.00 0.02 0.06 0.00
0.2: 0.01 0.00 0.00 0.00 0.00 0.00
1.0: 0.03 0.01 0.00 0.01 0.01 0.00
1.2: 0.32 0.08 0.00 0.08 0.08 0.00
1.4: 0.61 0.16 0.00 0.16 0.16 0.01
1.6: 0.40 0.11 0.00 0.10 0.12 0.00
1.8: 0.07 0.02 0.00 0.02 0.02 0.00
2.8: 0.08 0.00 0.01 0.01 0.01 0.00
3.0: 0.20 0.00 0.02 0.02 0.03 0.01
3.2: 0.23 0.01 0.02 0.02 0.04 0.01
3.4: 0.27 0.01 0.03 0.02 0.04 0.01
3.6: 0.31 0.01 0.03 0.02 0.03 0.01
3.8: 0.31 0.01 0.04 0.02 0.03 0.01
4.0: 0.26 0.00 0.03 0.01 0.02 0.01
4.2: 0.43 0.01 0.06 0.01 0.04 0.02
4.4: 0.51 0.01 0.07 0.02 0.05 0.03
4.6: 0.31 0.01 0.04 0.01 0.03 0.02
4.8: 0.30 0.01 0.03 0.01 0.03 0.02
5.0: 0.61 0.03 0.06 0.01 0.07 0.04
5.2: 0.57 0.02 0.04 0.01 0.06 0.04
5.4: 0.43 0.01 0.01 0.01 0.03 0.03
5.6: 0.58 0.01 0.01 0.01 0.03 0.05
5.8: 0.67 0.01 0.01 0.01 0.04 0.06
6.0: 0.62 0.01 0.01 0.01 0.04 0.06
6.2: 0.79 0.01 0.02 0.02 0.05 0.08
6.4: 0.79 0.01 0.01 0.01 0.05 0.08
6.6: 0.93 0.01 0.01 0.02 0.06 0.10
6.8: 0.94 0.01 0.01 0.01 0.06 0.10
7.0: 0.86 0.01 0.01 0.01 0.06 0.10
7.2: 0.91 0.02 0.01 0.01 0.06 0.11

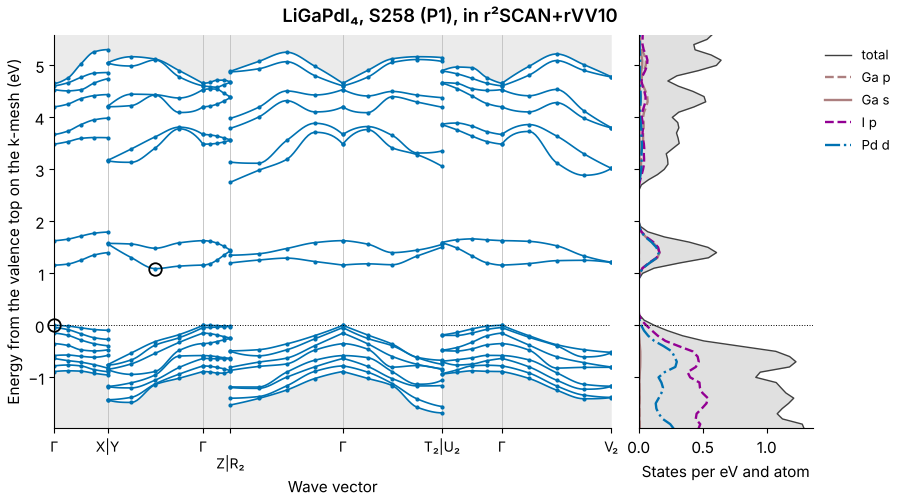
Bands and density of states of S258, in its cell of 14 atoms. The gap is 1.09 eV and indirect. The valence top lies at Γ with most weight on I p, and the conduction bottom between Y and Γ with most on Pd d. Dots are calculated levels and lines join them in order of energy; only 16 bands round the valence top were kept, and any others lie in the grey areas. Rings mark the band edges.

S297, an ordered state, has 14 atoms in the cell that was calculated.
Its relaxation, from the learned potential's structure, with the volume in Å³/atom, the pressure in GPa, the largest force in eV/Å and the energy in meV/atom above the last step's:
30.229 +0.89 0.175 +3.61
30.837 +0.65 0.169 +1.59
31.890 -0.26 0.030 +0.58
31.559 -0.11 0.014 +0.06
31.506 -0.05 0.012 0.00
Relaxed:
P21; a 4.111, b 11.884, c 9.037, α 90.0, β 92.5, γ 90.0
Li 2a 0.511 0.205 0.996
Ga 2a 0.035 0.921 0.282
Pd 2a 0.461 0.530 0.750
I 2a 0.969 0.697 0.756
I 2a 0.988 0.207 0.759
I 2a 0.503 0.452 0.026
I 2a 0.449 0.950 0.524
Li has 6 I at 2.96–3.05 Å; Ga has 2 I at 2.57–2.74 Å; Pd has 4 I at 2.66–2.89 Å; Ga–Pd contacts of 2.42–2.47 Å.
By those neighbours, the Li polyhedra share corners and edges with one another and form sheets; no two Ga share an anion; the Pd polyhedra share corners with one another and form chains. All the bonds between cations and anions together form sheets.

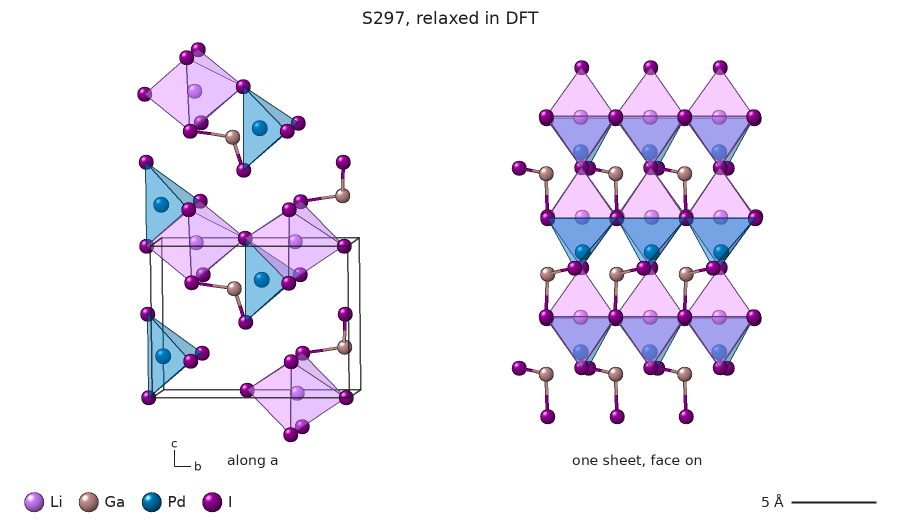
S297, relaxed in DFT, seen along a (left) and as one sheet, face on (right), with its conventional cell outlined. Polyhedra are drawn round Li and Pd.

Volume 31.51 Å³/atom. Energy +13.2 meV/atom above DFT's lowest, where the learned potential had +18.3 above its own lowest of these.
On the final k-mesh, 6×3×2, the largest force is 0.036 eV/Å.
The gap is 1.02 eV, and the smallest direct one 1.15 eV.
The valence top lies at Γ, and is, by the weights at the k-mesh's own edge, 80% I p and 19% Pd d. Its inverse masses along x, y and z are 2.82, 0.51 and 0.02 per electron mass.
The conduction bottom lies at k = (0.167, 0.000, 0.000) in the calculated cell's axes, and is, by the weights at the k-mesh's own edge, 35% Pd d, 29% I p, 28% Ga s and 4% I s. Its inverse masses along x, y and z are 0.90, 1.42 and 3.64 per electron mass.
The relaxation and the bands in r²SCAN+rVV10 took 4792 s on 16 CPU cores (Intel(R) Xeon(R) Processor).
In our DFT code, on that code's own k-mesh, r²SCAN without rVV10 gives a gap of 1.03 eV and the hybrid with 16.3% exact exchange 1.87 eV. That share is 1/ε∞, with ε∞ = 6.15 from r²SCAN's linear response for S1, since this one's own ε∞ wasn't calculated. Adding the shift gives 1.87 eV.
The bands nearest the valence top, in eV from it:
Γ: -0.88 -0.88 -0.57 -0.55 -0.48 -0.30 -0.22 0.00 1.15 1.39 3.59 3.77 3.96 4.67 4.69 5.07
Z: -0.82 -0.82 -0.58 -0.58 -0.32 -0.32 -0.13 -0.13 1.24 1.24 3.72 3.72 4.44 4.44 4.95 4.95
D: -0.84 -0.84 -0.59 -0.59 -0.45 -0.45 -0.09 -0.09 1.82 1.82 3.54 3.54 4.43 4.43 4.84 4.84
B: -0.81 -0.76 -0.74 -0.65 -0.61 -0.52 -0.25 -0.01 1.81 1.84 3.54 3.71 4.54 4.55 4.82 4.93
A: -1.64 -1.52 -1.23 -1.19 -1.06 -1.00 -0.76 -0.68 1.29 1.46 3.32 3.45 4.24 4.25 4.93 5.10
E: -1.50 -1.50 -1.23 -1.23 -1.04 -1.04 -0.70 -0.70 1.32 1.32 3.32 3.32 4.12 4.12 4.81 4.81
C_2: -1.53 -1.53 -1.04 -1.04 -0.82 -0.82 -0.55 -0.55 1.32 1.32 2.75 2.75 4.31 4.31 4.94 4.94
Y_2: -1.53 -1.52 -1.12 -1.08 -0.94 -0.65 -0.61 -0.42 1.03 1.73 2.55 2.92 4.03 4.24 4.57 4.85
0.25 of the way from Γ to Z: -0.88 -0.86 -0.57 -0.55 -0.46 -0.28 -0.23 -0.01 1.15 1.38 3.60 3.77 3.99 4.68 4.73 5.04
0.5 of the way from Γ to Z: -0.89 -0.82 -0.57 -0.56 -0.42 -0.25 -0.24 -0.03 1.17 1.34 3.63 3.77 4.08 4.71 4.84 4.95
0.75 of the way from Γ to Z: -0.87 -0.81 -0.58 -0.57 -0.37 -0.27 -0.19 -0.08 1.19 1.30 3.67 3.75 4.24 4.65 4.89 4.96
0.25 of the way from Z to D: -0.83 -0.83 -0.58 -0.58 -0.34 -0.34 -0.12 -0.12 1.33 1.33 3.70 3.70 4.44 4.44 4.92 4.92
0.5 of the way from Z to D: -0.84 -0.84 -0.58 -0.58 -0.39 -0.39 -0.11 -0.11 1.53 1.53 3.64 3.64 4.43 4.43 4.88 4.88
0.75 of the way from Z to D: -0.84 -0.84 -0.59 -0.59 -0.43 -0.43 -0.10 -0.10 1.74 1.74 3.57 3.57 4.43 4.43 4.85 4.85
0.25 of the way from D to B: -0.87 -0.84 -0.62 -0.57 -0.49 -0.44 -0.14 -0.06 1.82 1.83 3.52 3.58 4.43 4.46 4.83 4.88
0.5 of the way from D to B: -0.88 -0.87 -0.64 -0.56 -0.56 -0.47 -0.19 -0.03 1.82 1.83 3.52 3.64 4.47 4.50 4.82 4.92
0.75 of the way from D to B: -0.86 -0.81 -0.69 -0.63 -0.56 -0.52 -0.23 -0.01 1.81 1.84 3.53 3.69 4.52 4.53 4.82 4.94
0.25 of the way from B to Γ: -0.86 -0.77 -0.72 -0.63 -0.55 -0.51 -0.26 -0.01 1.71 1.79 3.56 3.71 4.32 4.68 4.84 5.01
0.5 of the way from B to Γ: -0.90 -0.81 -0.65 -0.59 -0.51 -0.42 -0.28 0.00 1.48 1.63 3.59 3.73 4.12 4.69 4.89 4.97
0.75 of the way from B to Γ: -0.89 -0.85 -0.59 -0.54 -0.50 -0.30 -0.29 0.00 1.25 1.46 3.59 3.76 4.00 4.68 4.76 5.01
0.25 of the way from Γ to A: -1.04 -0.79 -0.71 -0.69 -0.53 -0.48 -0.34 -0.25 1.14 1.52 3.61 3.72 4.34 4.54 4.78 5.18
0.5 of the way from Γ to A: -1.34 -0.98 -0.94 -0.86 -0.67 -0.63 -0.57 -0.45 1.21 1.48 3.17 3.57 4.55 4.59 5.09 5.21
0.75 of the way from Γ to A: -1.55 -1.34 -1.23 -1.05 -0.93 -0.83 -0.70 -0.62 1.28 1.41 3.23 3.48 4.32 4.35 4.93 5.15
0.25 of the way from A to E: -1.63 -1.50 -1.24 -1.20 -1.06 -1.00 -0.75 -0.68 1.29 1.45 3.31 3.44 4.22 4.22 5.01 5.03
0.5 of the way from A to E: -1.59 -1.48 -1.24 -1.20 -1.06 -1.01 -0.73 -0.68 1.29 1.41 3.30 3.40 4.16 4.18 4.91 4.98
0.75 of the way from A to E: -1.54 -1.47 -1.24 -1.22 -1.05 -1.02 -0.71 -0.69 1.29 1.36 3.30 3.36 4.12 4.14 4.83 4.86
0.25 of the way from E to Z: -1.32 -1.32 -1.18 -1.18 -0.94 -0.94 -0.65 -0.65 1.32 1.32 3.36 3.36 4.18 4.18 5.11 5.11
0.5 of the way from E to Z: -1.20 -1.20 -1.00 -1.00 -0.72 -0.72 -0.47 -0.47 1.36 1.36 3.37 3.37 4.48 4.48 5.28 5.28
0.75 of the way from E to Z: -0.91 -0.91 -0.80 -0.80 -0.42 -0.42 -0.32 -0.32 1.35 1.35 3.60 3.60 4.53 4.53 5.05 5.05
0.25 of the way from Z to C_2: -0.94 -0.94 -0.77 -0.77 -0.39 -0.39 -0.32 -0.32 1.29 1.29 3.59 3.59 4.45 4.45 5.03 5.03
0.5 of the way from Z to C_2: -1.20 -1.20 -1.06 -1.06 -0.58 -0.58 -0.38 -0.38 1.24 1.24 3.05 3.05 4.53 4.53 5.22 5.22
0.75 of the way from Z to C_2: -1.40 -1.40 -1.13 -1.13 -0.75 -0.75 -0.48 -0.48 1.25 1.25 2.81 2.81 4.38 4.38 5.11 5.11
0.25 of the way from C_2 to Y_2: -1.53 -1.51 -1.05 -1.02 -0.91 -0.74 -0.57 -0.51 1.19 1.46 2.68 2.82 4.22 4.35 4.87 4.89
0.5 of the way from C_2 to Y_2: -1.53 -1.51 -1.07 -1.05 -0.95 -0.69 -0.59 -0.47 1.10 1.60 2.61 2.88 4.13 4.32 4.71 4.87
0.75 of the way from C_2 to Y_2: -1.53 -1.51 -1.10 -1.07 -0.94 -0.66 -0.61 -0.43 1.04 1.69 2.56 2.91 4.06 4.26 4.61 4.86
0.25 of the way from Y_2 to Γ: -1.44 -1.27 -1.13 -1.07 -0.95 -0.61 -0.56 -0.40 1.12 1.45 2.60 3.07 4.23 4.43 4.83 5.03
0.5 of the way from Y_2 to Γ: -1.29 -1.10 -0.96 -0.80 -0.74 -0.61 -0.51 -0.27 1.05 1.41 2.93 3.35 4.54 4.69 5.03 5.26
0.75 of the way from Y_2 to Γ: -1.05 -0.80 -0.77 -0.64 -0.54 -0.45 -0.34 -0.22 1.06 1.48 3.65 3.67 4.31 4.53 4.68 5.09
The density of states per eV and atom, smeared by 0.1 eV, against the energy in eV from the valence top. An orbital's share counts only what lies in the atoms' spheres. Energies with no states are left out. Columns: total, Ga s, Ga p, Pd d, I p, I d.
-6.8: 0.08 0.03 0.00 0.00 0.01 0.00
-6.6: 0.55 0.19 0.00 0.03 0.07 0.00
-6.4: 0.74 0.27 0.00 0.06 0.09 0.00
-6.2: 0.06 0.02 0.00 0.00 0.01 0.00
-4.8: 0.01 0.00 0.00 0.00 0.00 0.00
-4.6: 0.10 0.00 0.00 0.01 0.03 0.00
-4.4: 0.64 0.00 0.01 0.10 0.19 0.00
-4.2: 0.90 0.00 0.02 0.18 0.25 0.00
-4.0: 1.04 0.00 0.02 0.28 0.27 0.00
-3.8: 1.41 0.00 0.02 0.42 0.36 0.00
-3.6: 1.55 0.00 0.02 0.53 0.38 0.01
-3.4: 1.42 0.00 0.01 0.41 0.38 0.00
-3.2: 0.79 0.00 0.01 0.22 0.23 0.00
-3.0: 0.64 0.00 0.01 0.15 0.20 0.00
-2.8: 1.06 0.00 0.01 0.28 0.32 0.00
-2.6: 0.93 0.00 0.01 0.22 0.29 0.00
-2.4: 1.20 0.00 0.01 0.38 0.34 0.00
-2.2: 0.97 0.00 0.01 0.26 0.31 0.00
-2.0: 1.22 0.00 0.01 0.24 0.46 0.00
-1.8: 1.24 0.01 0.01 0.17 0.52 0.00
-1.6: 1.07 0.01 0.01 0.11 0.48 0.00
-1.4: 1.00 0.01 0.01 0.12 0.46 0.00
-1.2: 1.02 0.01 0.01 0.19 0.43 0.00
-1.0: 1.13 0.01 0.01 0.24 0.46 0.00
-0.8: 1.13 0.01 0.01 0.27 0.44 0.00
-0.6: 1.21 0.01 0.01 0.27 0.50 0.00
-0.4: 0.82 0.01 0.00 0.17 0.35 0.00
-0.2: 0.25 0.00 0.00 0.05 0.12 0.00
0.0: 0.10 0.00 0.00 0.01 0.05 0.00
0.2: 0.01 0.00 0.00 0.00 0.00 0.00
1.0: 0.07 0.02 0.00 0.02 0.02 0.00
1.2: 0.39 0.10 0.00 0.10 0.10 0.00
1.4: 0.46 0.13 0.00 0.11 0.12 0.01
1.6: 0.36 0.10 0.00 0.09 0.11 0.00
1.8: 0.14 0.04 0.00 0.04 0.04 0.00
2.4: 0.01 0.00 0.00 0.00 0.00 0.00
2.6: 0.05 0.00 0.00 0.01 0.01 0.00
2.8: 0.10 0.00 0.01 0.01 0.01 0.00
3.0: 0.07 0.00 0.01 0.01 0.01 0.00
3.2: 0.25 0.00 0.02 0.03 0.05 0.01
3.4: 0.36 0.01 0.04 0.03 0.05 0.01
3.6: 0.39 0.01 0.05 0.03 0.04 0.01
3.8: 0.20 0.00 0.03 0.01 0.02 0.01
4.0: 0.12 0.00 0.01 0.00 0.01 0.01
4.2: 0.30 0.01 0.03 0.01 0.03 0.02
4.4: 0.60 0.03 0.07 0.01 0.06 0.03
4.6: 0.41 0.02 0.04 0.01 0.04 0.02
4.8: 0.37 0.01 0.03 0.01 0.03 0.02
5.0: 0.56 0.01 0.05 0.01 0.05 0.04
5.2: 0.83 0.02 0.06 0.02 0.08 0.06
5.4: 0.63 0.01 0.03 0.01 0.05 0.05
5.6: 0.51 0.01 0.01 0.01 0.03 0.04
5.8: 0.64 0.01 0.01 0.01 0.04 0.06
6.0: 0.66 0.01 0.01 0.01 0.04 0.06
6.2: 0.86 0.01 0.01 0.02 0.06 0.08
6.4: 0.90 0.01 0.01 0.02 0.06 0.09
6.6: 0.60 0.01 0.01 0.01 0.04 0.07
6.8: 0.77 0.01 0.01 0.01 0.04 0.09
7.0: 0.65 0.01 0.01 0.01 0.04 0.08
7.2: 0.58 0.01 0.00 0.01 0.03 0.07

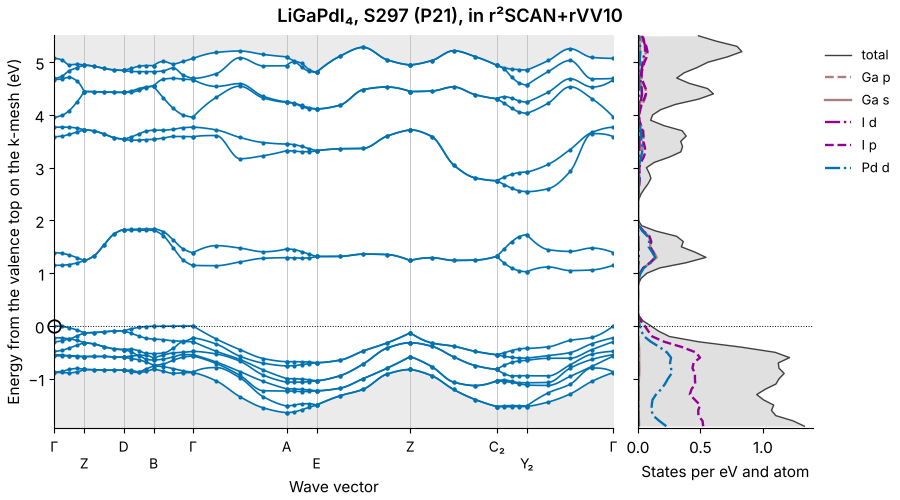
Bands and density of states of S297, in its cell of 14 atoms. The gap is 1.02 eV and indirect. The valence top lies at Γ with most weight on I p, and the conduction bottom at k = (0.17, 0.00, 0.00) in the calculated cell's axes with most on Pd d. Dots are calculated levels and lines join them in order of energy; only 16 bands round the valence top were kept, and any others lie in the grey areas. A ring marks the valence top.

S306, an ordered state, has 14 atoms in the cell that was calculated.
Relaxed:
P1; a 6.519, b 8.452, c 8.453, α 77.3, β 89.9, γ 90.0
Li 0.864 0.628 0.888
Li 0.486 0.888 0.621
Ga 0.422 0.947 0.191
Ga 0.924 0.197 0.942
Pd 0.173 0.970 0.964
Pd 0.673 0.970 0.964
I 0.424 0.684 0.924
I 0.923 0.929 0.678
I 0.421 0.157 0.366
I 0.925 0.370 0.154
I 0.923 0.825 0.199
I 0.423 0.206 0.820
I 0.425 0.675 0.413
I 0.921 0.420 0.671
Li has 4 I at 2.79–2.93 Å; Ga has 2 I at 2.55–2.63 Å; Pd has 4 I at 2.65–3.00 Å.
By those neighbours, the Li polyhedra share edges with one another and form isolated groups; no two Ga share an anion; the Pd polyhedra share edges with one another and form chains. All the bonds between cations and anions together form chains.
Volume 32.46 Å³/atom. Energy +14.1 meV/atom above DFT's lowest, where the learned potential had +18.4 above its own lowest of these.
On the final k-mesh, 4×3×3, the largest force is 0.020 eV/Å.
The gap is 1.32 eV, and the smallest direct one 1.44 eV.
The valence top lies at T, and is, by the weights at the k-mesh's own edge, 57% I p and 38% Pd d. Its inverse masses along x, y and z are 0.76, 0.23 and 1.61 per electron mass.
The conduction bottom lies at 0.5 of the way from Y to Γ, and is, by the weights at the k-mesh's own edge, 35% Pd d, 30% Ga s and 29% I p. Its inverse masses along x, y and z are 0.60, 1.21 and 1.18 per electron mass.
The relaxation and the bands in r²SCAN+rVV10 took 2233 s on 16 CPU cores (AMD EPYC).
In our DFT code, on that code's own k-mesh, r²SCAN without rVV10 gives a gap of 1.40 eV and the hybrid with 16.3% exact exchange 2.23 eV. That share is 1/ε∞, with ε∞ = 6.15 from r²SCAN's linear response for S1, since this one's own ε∞ wasn't calculated. Adding the shift gives 2.15 eV.

S41, an ordered state, has 14 atoms in the cell that was calculated.
Its relaxation, from the learned potential's structure, with the volume in Å³/atom, the pressure in GPa, the largest force in eV/Å and the energy in meV/atom above the last step's:
30.016 +0.96 0.151 +2.47
30.620 +0.59 0.155 +1.10
30.937 +0.03 0.010 0.00
Relaxed:
P1; a 7.459, b 8.098, c 8.242, α 60.6, β 87.1, γ 90.0
Li 0.493 0.350 0.007
Li 0.492 0.857 0.007
Ga 0.912 0.620 0.974
Ga 0.989 0.055 0.104
Pd 0.096 0.894 0.930
Pd 0.096 0.390 0.930
I 0.802 0.990 0.733
I 0.659 0.489 0.238
I 0.175 0.716 0.287
I 0.321 0.726 0.761
I 0.175 0.212 0.288
I 0.325 0.227 0.760
I 0.663 0.983 0.248
I 0.802 0.491 0.733
Li has 6 I at 2.94–3.04 Å; Ga has 3 I at 2.59–2.82 Å; Pd has 4 I at 2.67–2.87 Å; Ga–Pd contacts of 2.47–2.48 Å.
By those neighbours, the Li polyhedra share edges with one another and form chains; no two Ga share an anion; the Pd polyhedra share corners with one another and form chains. All the bonds between cations and anions together form sheets.

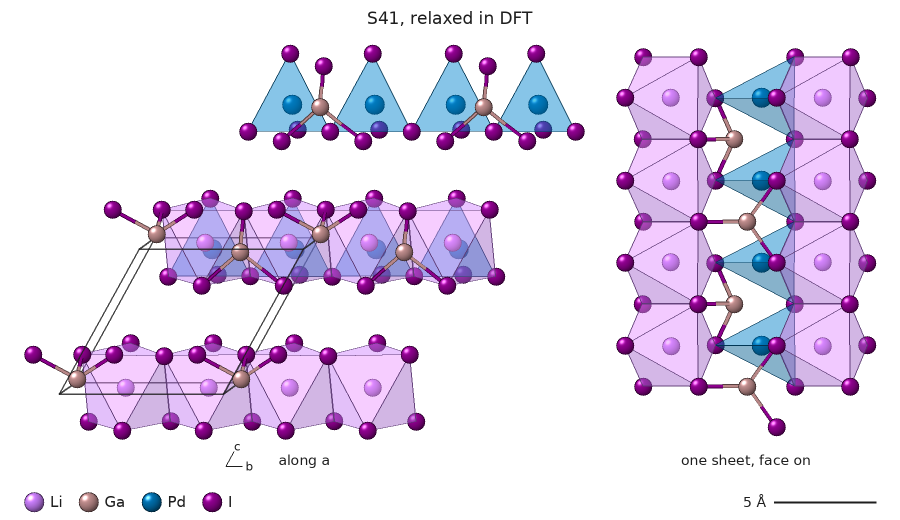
S41, relaxed in DFT, seen along a (left) and as one sheet, face on (right), with its conventional cell outlined. Polyhedra are drawn round Li and Pd.

Volume 30.94 Å³/atom. Energy +5.5 meV/atom above DFT's lowest, where the learned potential had +10.4 above its own lowest of these.
On the final k-mesh, 3×4×3, the largest force is 0.011 eV/Å.
The gap is 0.97 eV, and the smallest direct one 1.12 eV.
The valence top lies at Γ, and is, by the weights at the k-mesh's own edge, 74% I p and 25% Pd d. Its inverse masses along x, y and z are 0.55, 3.39 and 0.28 per electron mass.
The conduction bottom lies at Y, and is, by the weights at the k-mesh's own edge, 34% Ga s, 34% Pd d and 27% I p. Its inverse masses along x, y and z are 2.25, 1.05 and 1.01 per electron mass.
The relaxation and the bands in r²SCAN+rVV10 took 2449 s on 16 CPU cores (AMD EPYC).
In our DFT code, on that code's own k-mesh, r²SCAN without rVV10 gives a gap of 1.16 eV and the hybrid with 16.3% exact exchange 1.98 eV. That share is 1/ε∞, with ε∞ = 6.15 from r²SCAN's linear response for S1, since this one's own ε∞ wasn't calculated. Adding the shift gives 1.79 eV.
The bands nearest the valence top, in eV from it:
Γ: -1.24 -1.01 -0.85 -0.77 -0.69 -0.51 -0.25 0.00 1.47 1.70 3.33 3.40 3.62 4.47 4.56 4.68
X: -1.28 -1.24 -1.11 -1.08 -0.71 -0.62 -0.46 -0.43 1.29 1.34 3.50 3.78 4.32 4.40 5.07 5.17
Y: -1.22 -1.09 -0.96 -0.81 -0.70 -0.48 -0.41 -0.14 0.97 1.68 3.01 3.33 3.79 4.40 4.75 4.86
Z: -1.11 -1.05 -0.96 -0.92 -0.81 -0.63 -0.56 -0.08 1.45 1.55 3.45 3.62 3.91 4.45 4.84 4.94
R_2: -1.27 -1.21 -0.94 -0.87 -0.77 -0.72 -0.59 -0.53 1.49 1.55 3.34 3.53 4.04 4.50 5.00 5.21
T_2: -1.17 -1.08 -1.06 -0.99 -0.84 -0.60 -0.41 -0.32 1.33 1.70 3.34 3.38 3.99 4.37 4.65 5.13
U_2: -1.29 -1.24 -1.11 -1.08 -0.72 -0.63 -0.47 -0.43 1.29 1.34 3.50 3.78 4.32 4.40 5.07 5.17
V_2: -1.27 -1.21 -0.94 -0.87 -0.77 -0.72 -0.59 -0.53 1.49 1.55 3.34 3.53 4.04 4.50 5.00 5.21
0.25 of the way from Γ to X: -1.24 -1.00 -0.97 -0.76 -0.69 -0.63 -0.26 -0.11 1.46 1.67 3.35 3.43 3.78 4.48 4.58 4.75
0.5 of the way from Γ to X: -1.29 -1.20 -0.96 -0.84 -0.74 -0.65 -0.44 -0.26 1.40 1.56 3.37 3.64 4.06 4.34 4.78 4.91
0.75 of the way from Γ to X: -1.31 -1.25 -1.13 -0.86 -0.76 -0.63 -0.56 -0.35 1.32 1.42 3.45 3.78 4.25 4.34 5.01 5.05
0.25 of the way from Y to Γ: -1.25 -1.04 -0.90 -0.81 -0.72 -0.49 -0.41 -0.12 1.07 1.65 3.06 3.34 3.82 4.44 4.80 4.81
0.5 of the way from Y to Γ: -1.27 -0.95 -0.88 -0.77 -0.72 -0.50 -0.39 -0.07 1.30 1.59 3.19 3.37 3.81 4.51 4.72 4.74
0.75 of the way from Y to Γ: -1.26 -0.97 -0.88 -0.74 -0.70 -0.51 -0.31 -0.02 1.48 1.60 3.33 3.35 3.70 4.50 4.62 4.70
0.25 of the way from Γ to Z: -1.21 -1.04 -0.86 -0.80 -0.70 -0.52 -0.32 -0.01 1.50 1.66 3.36 3.43 3.63 4.44 4.62 4.76
0.5 of the way from Γ to Z: -1.17 -1.06 -0.89 -0.85 -0.74 -0.54 -0.47 -0.04 1.53 1.58 3.40 3.51 3.72 4.44 4.73 4.86
0.75 of the way from Γ to Z: -1.13 -1.05 -0.93 -0.89 -0.79 -0.59 -0.56 -0.07 1.48 1.55 3.44 3.59 3.85 4.45 4.81 4.92
0.25 of the way from R_2 to Γ: -1.31 -1.17 -0.97 -0.87 -0.78 -0.60 -0.58 -0.51 1.40 1.56 3.19 3.67 4.08 4.44 4.97 5.15
0.5 of the way from R_2 to Γ: -1.30 -1.23 -0.91 -0.82 -0.69 -0.64 -0.55 -0.33 1.41 1.55 3.18 3.66 4.03 4.44 4.77 5.03
0.75 of the way from R_2 to Γ: -1.26 -0.99 -0.92 -0.76 -0.70 -0.61 -0.34 -0.12 1.49 1.61 3.29 3.45 3.81 4.51 4.60 4.75
0.25 of the way from Γ to T_2: -1.23 -0.97 -0.87 -0.80 -0.69 -0.51 -0.41 -0.04 1.54 1.65 3.32 3.40 3.69 4.48 4.67 4.68
0.5 of the way from Γ to T_2: -1.19 -1.01 -0.90 -0.87 -0.67 -0.63 -0.52 -0.14 1.49 1.64 3.25 3.54 3.83 4.55 4.79 4.84
0.75 of the way from Γ to T_2: -1.12 -1.05 -1.02 -0.98 -0.82 -0.57 -0.47 -0.26 1.37 1.67 3.29 3.46 3.96 4.56 4.63 5.05
0.25 of the way from U_2 to Γ: -1.31 -1.26 -1.13 -0.86 -0.77 -0.63 -0.56 -0.35 1.32 1.42 3.45 3.78 4.25 4.34 5.01 5.05
0.5 of the way from U_2 to Γ: -1.29 -1.20 -0.97 -0.84 -0.74 -0.65 -0.44 -0.27 1.40 1.56 3.37 3.64 4.06 4.34 4.78 4.91
0.75 of the way from U_2 to Γ: -1.24 -1.00 -0.97 -0.76 -0.69 -0.63 -0.26 -0.12 1.46 1.67 3.35 3.43 3.78 4.48 4.58 4.75
0.25 of the way from Γ to V_2: -1.26 -0.99 -0.92 -0.76 -0.70 -0.61 -0.34 -0.12 1.49 1.61 3.29 3.45 3.81 4.51 4.60 4.75
0.5 of the way from Γ to V_2: -1.30 -1.23 -0.91 -0.82 -0.69 -0.64 -0.55 -0.33 1.41 1.55 3.18 3.66 4.03 4.44 4.77 5.02
0.75 of the way from Γ to V_2: -1.31 -1.16 -0.97 -0.87 -0.78 -0.60 -0.58 -0.51 1.40 1.56 3.19 3.67 4.08 4.44 4.97 5.15
The density of states per eV and atom, smeared by 0.1 eV, against the energy in eV from the valence top. An orbital's share counts only what lies in the atoms' spheres. Energies with no states are left out. Columns: total, Ga s, Ga p, Pd d, I p, I d.
-7.0: 0.02 0.01 0.00 0.00 0.00 0.00
-6.8: 0.23 0.08 0.00 0.01 0.03 0.00
-6.6: 0.67 0.24 0.00 0.04 0.08 0.00
-6.4: 0.49 0.18 0.00 0.03 0.06 0.00
-6.2: 0.02 0.01 0.00 0.00 0.00 0.00
-4.8: 0.02 0.00 0.00 0.00 0.01 0.00
-4.6: 0.23 0.00 0.01 0.02 0.07 0.00
-4.4: 0.74 0.00 0.02 0.10 0.22 0.00
-4.2: 0.91 0.00 0.02 0.18 0.26 0.00
-4.0: 1.34 0.00 0.02 0.34 0.37 0.00
-3.8: 1.47 0.00 0.03 0.41 0.40 0.00
-3.6: 1.19 0.00 0.02 0.31 0.33 0.00
-3.4: 1.03 0.00 0.01 0.28 0.29 0.00
-3.2: 1.04 0.00 0.01 0.31 0.29 0.00
-3.0: 0.88 0.00 0.01 0.24 0.26 0.00
-2.8: 0.87 0.00 0.01 0.19 0.29 0.00
-2.6: 0.97 0.00 0.01 0.22 0.32 0.00
-2.4: 1.17 0.00 0.01 0.27 0.39 0.00
-2.2: 1.23 0.00 0.01 0.34 0.39 0.00
-2.0: 1.36 0.00 0.01 0.29 0.50 0.00
-1.8: 1.23 0.01 0.01 0.18 0.51 0.00
-1.6: 0.86 0.00 0.01 0.13 0.37 0.00
-1.4: 0.91 0.01 0.01 0.18 0.37 0.00
-1.2: 0.97 0.00 0.00 0.19 0.41 0.00
-1.0: 1.00 0.01 0.00 0.24 0.39 0.00
-0.8: 1.31 0.01 0.01 0.36 0.48 0.00
-0.6: 1.16 0.01 0.01 0.29 0.46 0.00
-0.4: 0.70 0.01 0.00 0.17 0.29 0.00
-0.2: 0.20 0.00 0.00 0.04 0.09 0.00
0.0: 0.07 0.00 0.00 0.01 0.03 0.00
1.0: 0.04 0.01 0.00 0.01 0.01 0.00
1.2: 0.26 0.08 0.00 0.07 0.06 0.00
1.4: 0.50 0.14 0.00 0.13 0.13 0.01
1.6: 0.51 0.14 0.00 0.13 0.14 0.01
1.8: 0.11 0.03 0.00 0.03 0.03 0.00
3.0: 0.06 0.00 0.00 0.01 0.01 0.00
3.2: 0.25 0.01 0.02 0.02 0.04 0.01
3.4: 0.49 0.02 0.04 0.03 0.07 0.02
3.6: 0.46 0.04 0.04 0.02 0.07 0.02
3.8: 0.29 0.02 0.03 0.01 0.04 0.01
4.0: 0.26 0.01 0.03 0.01 0.03 0.01
4.2: 0.36 0.02 0.04 0.01 0.04 0.02
4.4: 0.50 0.02 0.06 0.02 0.05 0.03
4.6: 0.27 0.01 0.03 0.01 0.02 0.02
4.8: 0.56 0.01 0.05 0.01 0.05 0.03
5.0: 0.67 0.01 0.06 0.02 0.06 0.04
5.2: 0.49 0.00 0.04 0.01 0.05 0.03
5.4: 0.46 0.00 0.01 0.01 0.03 0.04
5.6: 0.68 0.01 0.02 0.02 0.04 0.06
5.8: 0.63 0.01 0.02 0.01 0.04 0.06
6.0: 0.88 0.01 0.02 0.02 0.06 0.09
6.2: 0.82 0.01 0.01 0.01 0.06 0.08
6.4: 0.79 0.01 0.01 0.01 0.05 0.09
6.6: 0.77 0.02 0.01 0.01 0.05 0.08
6.8: 0.80 0.02 0.01 0.01 0.06 0.09
7.0: 0.79 0.02 0.01 0.01 0.05 0.09
7.2: 0.87 0.05 0.01 0.01 0.06 0.11

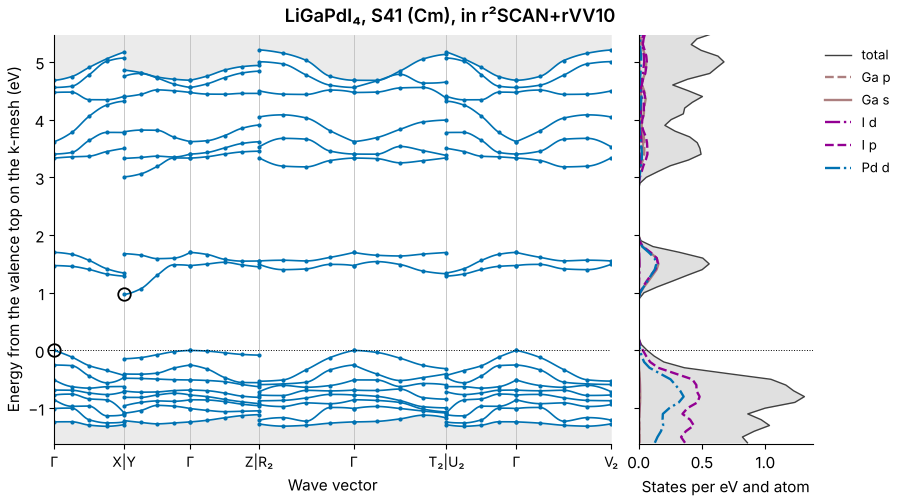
Bands and density of states of S41, in its cell of 14 atoms. The gap is 0.97 eV and indirect. The valence top lies at Γ with most weight on I p, and the conduction bottom at Y with most on Ga s. Dots are calculated levels and lines join them in order of energy; only 16 bands round the valence top were kept, and any others lie in the grey areas. Rings mark the band edges.

S589, an ordered state, has 14 atoms in the cell that was calculated.
Relaxed:
Cc; a 14.395, b 8.312, c 7.331, α 90.0, β 93.4, γ 90.0
Li 4a 0.709 0.388 0.329
Ga 4a 0.192 0.630 0.791
Pd 4a 0.252 0.412 0.607
I 4a 0.351 0.353 0.958
I 4a 0.090 0.863 0.657
I 4a 0.074 0.361 0.671
I 4a 0.831 0.638 0.460
Li has 6 I at 2.85–3.32 Å; Ga has 3 I at 2.59–2.99 Å; Pd has 4 I at 2.67–2.91 Å; Ga–Pd contacts of 2.45 Å.
By those neighbours, the Li polyhedra share edges with one another and form chains; no two Ga share an anion; the Pd polyhedra share corners with one another and form chains. All the bonds between cations and anions together form sheets.
Volume 31.27 Å³/atom. Energy +19.4 meV/atom above DFT's lowest, where the learned potential had +24.5 above its own lowest of these.
On the final k-mesh, 3×3×3, the largest force is 0.010 eV/Å.
The gap is 1.16 eV, and the smallest direct one 1.21 eV.
The valence top lies at Γ, and is, by the weights at the k-mesh's own edge, 71% I p and 27% Pd d. Its inverse masses along x, y and z are 0.50, 0.42 and 2.35 per electron mass.
The conduction bottom lies at Y_2, and is, by the weights at the k-mesh's own edge, 33% Pd d, 32% Ga s, 30% I p and 3% I s. Its inverse masses along x, y and z are 1.20, 0.53 and 1.45 per electron mass.
The relaxation and the bands in r²SCAN+rVV10 took 3203 s on 16 CPU cores (AMD EPYC).
In our DFT code, on that code's own k-mesh, r²SCAN without rVV10 gives a gap of 1.26 eV and the hybrid with 16.3% exact exchange 2.11 eV. That share is 1/ε∞, with ε∞ = 6.15 from r²SCAN's linear response for S1, since this one's own ε∞ wasn't calculated. Adding the shift gives 2.01 eV.

S622, an ordered state, has 28 atoms in the cell that was calculated.
Relaxed:
Pc; a 7.315, b 8.315, c 14.447, α 90.0, β 95.7, γ 90.0
Li 2a 0.944 0.635 0.489
Li 2a 0.449 0.135 0.991
Ga 2a 0.983 0.883 0.979
Ga 2a 0.486 0.384 0.483
Pd 2a 0.185 0.336 0.539
Pd 2a 0.686 0.837 0.040
I 2a 0.576 0.890 0.861
I 2a 0.860 0.887 0.615
I 2a 0.865 0.401 0.638
I 2a 0.087 0.113 0.875
I 2a 0.075 0.390 0.360
I 2a 0.360 0.389 0.116
I 2a 0.365 0.901 0.137
I 2a 0.585 0.611 0.376
Li has 6 I at 2.89–3.40 Å; Ga has 3 I at 2.59–3.00 Å; Pd has 4 I at 2.67–2.91 Å; Ga–Pd contacts of 2.44–2.46 Å.
By those neighbours, the Li polyhedra share edges with one another and form chains; no two Ga share an anion; the Pd polyhedra share corners with one another and form chains. All the bonds between cations and anions together form sheets.
Volume 31.23 Å³/atom. Energy +20.5 meV/atom above DFT's lowest, where the learned potential had +25.2 above its own lowest of these.
On the final k-mesh, 3×3×2, the largest force is 0.025 eV/Å.
The gap is 0.94 eV, and direct.
The valence top lies at Γ, and is, by the weights at the k-mesh's own edge, 68% I p and 31% Pd d. Its inverse masses along x, y and z are 2.54, 0.89 and 1.33 per electron mass.
The conduction bottom lies at Γ, and is, by the weights at the k-mesh's own edge, 36% Pd d, 28% I p, 28% Ga s and 5% I s. Its inverse masses along x, y and z are 1.07, 1.01 and 3.57 per electron mass.
The relaxation and the bands in r²SCAN+rVV10 took 3812 s on 60 CPU cores (Intel(R) Xeon(R) Processor).
In our DFT code, on that code's own k-mesh, r²SCAN without rVV10 gives a gap of 0.96 eV and the hybrid with 16.3% exact exchange 1.83 eV. That share is 1/ε∞, with ε∞ = 6.15 from r²SCAN's linear response for S1, since this one's own ε∞ wasn't calculated. Adding the shift gives 1.80 eV.

S77, an ordered state, has 14 atoms in the cell that was calculated.
Its relaxation, from the learned potential's structure, with the volume in Å³/atom, the pressure in GPa, the largest force in eV/Å and the energy in meV/atom above the last step's:
30.016 +0.96 0.153 +2.43
30.620 +0.58 0.157 +1.08
30.923 +0.02 0.017 0.00
Relaxed:
Cm; a 14.371, b 8.094, c 10.061, α 90.0, β 132.3, γ 90.0
Li 4b 0.530 0.755 0.971
Ga 2a 0.734 0.500 0.475
Ga 2a 0.337 0.500 0.553
Pd 4b 0.268 0.248 0.369
I 2a 0.826 0.500 0.802
I 4b 0.514 0.250 0.663
I 2a 0.239 0.000 0.143
I 4b 0.550 0.250 0.291
I 2a 0.833 0.000 0.806
I 2a 0.239 0.500 0.142
Li has 6 I at 2.95–3.05 Å; Ga has 3 I at 2.59–2.82 Å; Pd has 4 I at 2.67–2.87 Å; Ga–Pd contacts of 2.47 Å.
By those neighbours, the Li polyhedra share edges with one another and form chains; no two Ga share an anion; the Pd polyhedra share corners with one another and form chains. All the bonds between cations and anions together form sheets.

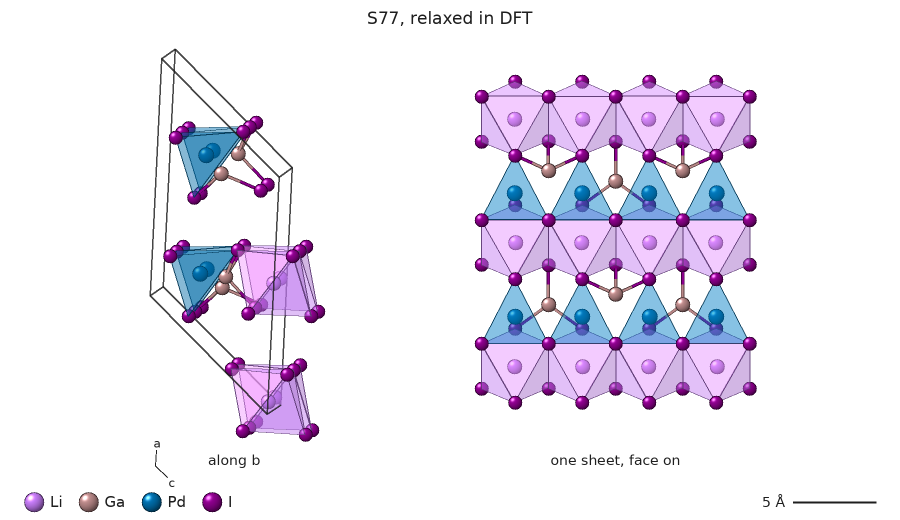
S77, relaxed in DFT, seen along b (left) and as one sheet, face on (right), with its conventional cell outlined. Polyhedra are drawn round Li and Pd.

Volume 30.92 Å³/atom. Energy +6.1 meV/atom above DFT's lowest, where the learned potential had +11.0 above its own lowest of these.
On the final k-mesh, 4×3×3, the largest force is 0.017 eV/Å.
The gap is 0.96 eV, and direct.
The valence top lies at Γ, and is, by the weights at the k-mesh's own edge, 74% I p and 25% Pd d. Its inverse masses along x, y and z are 0.26, 3.40 and 0.57 per electron mass.
The conduction bottom lies at Γ, and is, by the weights at the k-mesh's own edge, 37% Pd d, 33% Ga s and 25% I p. Its inverse masses along x, y and z are 0.76, 1.00 and 2.36 per electron mass.
The relaxation and the bands in r²SCAN+rVV10 took 2370 s on 16 CPU cores (AMD EPYC).
In our DFT code, on that code's own k-mesh, r²SCAN without rVV10 gives a gap of 0.98 eV and the hybrid with 16.3% exact exchange 1.79 eV. That share is 1/ε∞, with ε∞ = 6.15 from r²SCAN's linear response for S1, since this one's own ε∞ wasn't calculated. Adding the shift gives 1.77 eV.
The bands nearest the valence top, in eV from it:
Γ: -1.28 -0.89 -0.78 -0.77 -0.71 -0.51 -0.27 0.00 0.96 1.46 3.01 3.17 3.70 4.32 4.54 4.58
C: -1.31 -1.27 -1.06 -0.86 -0.81 -0.78 -0.71 -0.52 1.31 1.75 3.59 3.91 4.32 4.59 5.14 5.37
C_2: -1.31 -1.27 -1.06 -0.86 -0.81 -0.78 -0.71 -0.52 1.31 1.75 3.59 3.91 4.32 4.59 5.14 5.37
Y_2: -1.20 -1.09 -1.07 -0.99 -0.84 -0.82 -0.60 -0.32 1.45 1.70 3.61 3.81 4.02 5.08 5.11 5.25
M_2: -1.13 -1.05 -0.97 -0.91 -0.61 -0.56 -0.41 -0.07 1.29 1.54 3.15 3.33 3.94 4.11 4.34 4.77
D: -1.25 -1.21 -1.07 -0.93 -0.82 -0.71 -0.49 -0.46 1.47 1.48 3.48 3.60 4.17 4.24 4.93 4.98
D_2: -1.25 -1.21 -1.07 -0.93 -0.82 -0.71 -0.49 -0.46 1.47 1.48 3.48 3.60 4.17 4.24 4.93 4.98
A: -1.23 -1.10 -1.00 -0.95 -0.70 -0.48 -0.40 -0.16 1.64 1.70 3.36 3.40 3.92 4.47 4.71 5.06
L_2: -1.37 -1.24 -0.97 -0.89 -0.66 -0.57 -0.56 -0.50 1.49 1.50 3.37 3.42 4.23 4.36 4.95 5.01
V_2: -1.25 -1.21 -1.09 -1.01 -0.76 -0.68 -0.56 -0.48 1.27 1.38 3.34 3.71 4.16 4.55 5.11 5.25
0.25 of the way from Γ to C: -1.29 -1.14 -0.84 -0.83 -0.68 -0.67 -0.27 -0.24 1.05 1.40 3.04 3.37 3.93 4.38 4.54 4.77
0.5 of the way from Γ to C: -1.36 -1.26 -1.04 -0.93 -0.76 -0.74 -0.50 -0.31 1.21 1.35 3.19 3.66 4.18 4.38 4.97 5.16
0.75 of the way from Γ to C: -1.38 -1.25 -1.13 -0.94 -0.84 -0.78 -0.58 -0.47 1.13 1.68 3.56 3.65 4.35 4.53 5.23 5.38
0.25 of the way from C_2 to Y_2: -1.24 -1.22 -1.09 -0.86 -0.83 -0.76 -0.72 -0.44 1.37 1.73 3.59 3.88 4.22 4.74 5.13 5.33
0.5 of the way from C_2 to Y_2: -1.19 -1.17 -1.09 -0.91 -0.83 -0.79 -0.66 -0.38 1.41 1.72 3.59 3.85 4.12 4.90 5.12 5.29
0.75 of the way from C_2 to Y_2: -1.19 -1.12 -1.08 -0.96 -0.84 -0.81 -0.61 -0.34 1.44 1.70 3.61 3.82 4.05 5.02 5.11 5.26
0.25 of the way from Y_2 to Γ: -1.12 -1.06 -1.01 -1.00 -0.79 -0.78 -0.57 -0.26 1.39 1.66 3.59 3.69 4.02 4.97 4.98 5.12
0.5 of the way from Y_2 to Γ: -1.13 -1.01 -0.94 -0.88 -0.73 -0.65 -0.53 -0.14 1.21 1.61 3.40 3.46 3.92 4.68 4.81 4.89
0.75 of the way from Y_2 to Γ: -1.23 -0.93 -0.85 -0.80 -0.70 -0.51 -0.42 -0.04 1.03 1.54 3.12 3.25 3.77 4.41 4.64 4.66
0.25 of the way from Γ to M_2: -1.23 -0.92 -0.81 -0.81 -0.66 -0.51 -0.34 -0.01 1.00 1.49 3.04 3.17 3.72 4.28 4.58 4.60
0.5 of the way from Γ to M_2: -1.16 -0.98 -0.87 -0.86 -0.57 -0.51 -0.47 -0.04 1.11 1.52 3.13 3.17 3.80 4.20 4.54 4.68
0.75 of the way from Γ to M_2: -1.12 -1.04 -0.93 -0.90 -0.58 -0.56 -0.44 -0.06 1.23 1.53 3.15 3.27 3.90 4.13 4.41 4.76
0.25 of the way from M_2 to D: -1.17 -1.07 -0.99 -0.90 -0.66 -0.59 -0.42 -0.17 1.30 1.54 3.20 3.37 3.99 4.19 4.42 4.68
0.5 of the way from M_2 to D: -1.25 -1.21 -0.93 -0.86 -0.86 -0.59 -0.45 -0.36 1.33 1.52 3.30 3.49 4.07 4.28 4.50 4.75
0.75 of the way from M_2 to D: -1.26 -1.20 -1.02 -0.89 -0.84 -0.73 -0.47 -0.43 1.39 1.49 3.40 3.63 4.03 4.26 4.74 4.99
0.25 of the way from D_2 to A: -1.28 -1.25 -1.08 -0.86 -0.80 -0.67 -0.60 -0.43 1.52 1.58 3.39 3.75 4.09 4.42 4.77 5.13
0.5 of the way from D_2 to A: -1.28 -1.22 -0.93 -0.86 -0.81 -0.69 -0.48 -0.40 1.60 1.65 3.33 3.69 4.13 4.47 4.66 5.13
0.75 of the way from D_2 to A: -1.27 -1.13 -0.98 -0.92 -0.71 -0.58 -0.40 -0.25 1.64 1.68 3.33 3.49 4.03 4.47 4.71 5.08
0.25 of the way from A to Γ: -1.25 -1.05 -0.96 -0.89 -0.71 -0.49 -0.41 -0.13 1.56 1.64 3.33 3.38 3.89 4.47 4.74 4.97
0.5 of the way from A to Γ: -1.29 -0.97 -0.87 -0.76 -0.72 -0.50 -0.39 -0.08 1.30 1.56 3.19 3.38 3.78 4.50 4.71 4.73
0.75 of the way from A to Γ: -1.29 -0.91 -0.80 -0.74 -0.72 -0.50 -0.32 -0.02 1.06 1.49 3.06 3.25 3.71 4.43 4.54 4.64
0.25 of the way from L_2 to Γ: -1.36 -1.17 -1.01 -0.86 -0.75 -0.57 -0.50 -0.44 1.43 1.47 3.21 3.58 4.16 4.30 4.89 4.98
0.5 of the way from L_2 to Γ: -1.29 -1.17 -0.93 -0.83 -0.71 -0.61 -0.38 -0.32 1.25 1.44 3.09 3.50 4.03 4.29 4.71 4.86
0.75 of the way from L_2 to Γ: -1.28 -0.99 -0.84 -0.74 -0.71 -0.60 -0.27 -0.12 1.05 1.45 3.03 3.28 3.80 4.39 4.53 4.65
0.25 of the way from Γ to V_2: -1.28 -0.99 -0.84 -0.76 -0.71 -0.61 -0.30 -0.11 1.01 1.46 3.04 3.28 3.82 4.43 4.51 4.67
0.5 of the way from Γ to V_2: -1.29 -1.21 -0.92 -0.85 -0.71 -0.67 -0.52 -0.26 1.14 1.43 3.13 3.53 4.07 4.39 4.72 4.94
0.75 of the way from Γ to V_2: -1.33 -1.17 -1.06 -0.88 -0.77 -0.70 -0.64 -0.38 1.25 1.39 3.26 3.72 4.13 4.49 5.01 5.19
The density of states per eV and atom, smeared by 0.1 eV, against the energy in eV from the valence top. An orbital's share counts only what lies in the atoms' spheres. Energies with no states are left out. Columns: total, Ga s, Ga p, Pd d, I p, I d.
-7.0: 0.02 0.01 0.00 0.00 0.00 0.00
-6.8: 0.24 0.08 0.00 0.01 0.03 0.00
-6.6: 0.69 0.25 0.00 0.04 0.09 0.00
-6.4: 0.46 0.17 0.00 0.03 0.06 0.00
-6.2: 0.01 0.01 0.00 0.00 0.00 0.00
-4.8: 0.02 0.00 0.00 0.00 0.01 0.00
-4.6: 0.24 0.00 0.01 0.02 0.08 0.00
-4.4: 0.77 0.00 0.02 0.10 0.23 0.00
-4.2: 0.88 0.00 0.02 0.18 0.25 0.00
-4.0: 1.42 0.00 0.02 0.36 0.39 0.00
-3.8: 1.36 0.00 0.02 0.37 0.37 0.00
-3.6: 1.27 0.00 0.02 0.34 0.35 0.00
-3.4: 1.07 0.00 0.01 0.30 0.30 0.00
-3.2: 1.00 0.00 0.01 0.29 0.28 0.00
-3.0: 0.85 0.00 0.01 0.24 0.25 0.00
-2.8: 0.83 0.00 0.01 0.18 0.27 0.00
-2.6: 1.02 0.00 0.01 0.23 0.34 0.00
-2.4: 1.12 0.00 0.01 0.26 0.37 0.00
-2.2: 1.23 0.00 0.01 0.34 0.39 0.00
-2.0: 1.42 0.00 0.01 0.29 0.53 0.00
-1.8: 1.18 0.01 0.01 0.17 0.49 0.00
-1.6: 0.87 0.00 0.01 0.13 0.37 0.00
-1.4: 0.93 0.01 0.01 0.17 0.39 0.00
-1.2: 0.93 0.00 0.00 0.19 0.39 0.00
-1.0: 1.03 0.01 0.00 0.25 0.40 0.00
-0.8: 1.30 0.01 0.01 0.35 0.48 0.00
-0.6: 1.12 0.01 0.01 0.28 0.44 0.00
-0.4: 0.70 0.01 0.00 0.17 0.29 0.00
-0.2: 0.20 0.00 0.00 0.04 0.09 0.00
0.0: 0.07 0.00 0.00 0.01 0.03 0.00
1.0: 0.05 0.01 0.00 0.01 0.01 0.00
1.2: 0.25 0.07 0.00 0.07 0.06 0.00
1.4: 0.53 0.15 0.00 0.13 0.14 0.01
1.6: 0.50 0.14 0.00 0.12 0.14 0.01
1.8: 0.09 0.02 0.00 0.02 0.03 0.00
3.0: 0.07 0.00 0.01 0.01 0.01 0.00
3.2: 0.28 0.01 0.02 0.02 0.04 0.01
3.4: 0.44 0.02 0.04 0.03 0.06 0.02
3.6: 0.47 0.04 0.04 0.02 0.07 0.02
3.8: 0.26 0.02 0.03 0.01 0.03 0.01
4.0: 0.27 0.02 0.03 0.01 0.03 0.01
4.2: 0.44 0.02 0.05 0.02 0.05 0.02
4.4: 0.47 0.02 0.05 0.02 0.05 0.03
4.6: 0.32 0.01 0.03 0.01 0.03 0.02
4.8: 0.49 0.01 0.05 0.01 0.05 0.03
5.0: 0.66 0.01 0.06 0.02 0.06 0.04
5.2: 0.49 0.00 0.04 0.01 0.05 0.04
5.4: 0.47 0.00 0.02 0.01 0.03 0.04
5.6: 0.67 0.01 0.02 0.02 0.04 0.06
5.8: 0.74 0.01 0.02 0.02 0.05 0.07
6.0: 0.82 0.01 0.02 0.01 0.05 0.08
6.2: 0.85 0.01 0.01 0.01 0.05 0.09
6.4: 0.72 0.01 0.01 0.01 0.05 0.08
6.6: 0.78 0.02 0.01 0.01 0.05 0.08
6.8: 0.82 0.02 0.01 0.01 0.06 0.09
7.0: 0.88 0.03 0.01 0.01 0.06 0.10
7.2: 0.82 0.03 0.01 0.01 0.05 0.10

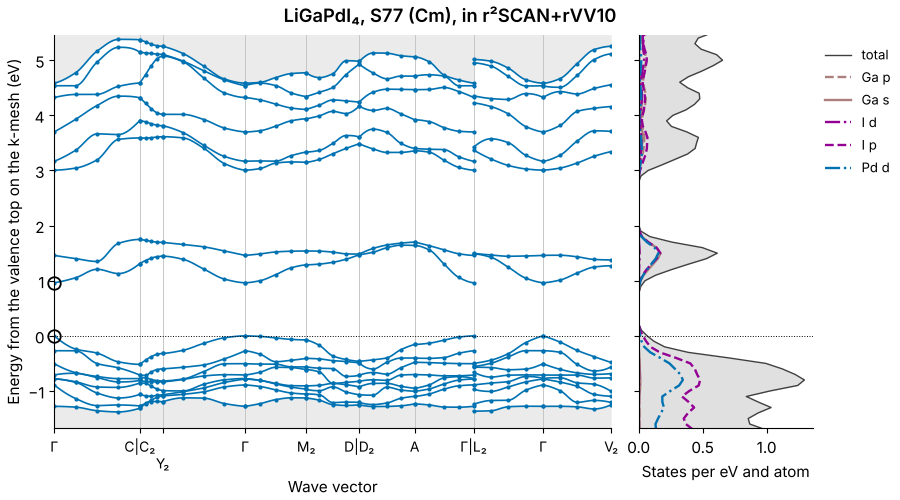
Bands and density of states of S77, in its cell of 14 atoms. The gap is 0.96 eV and direct. The valence top lies at Γ with most weight on I p, and the conduction bottom at Γ with most on Pd d. Dots are calculated levels and lines join them in order of energy; only 16 bands round the valence top were kept, and any others lie in the grey areas. Rings mark the band edges.
